# The electronic structure of PtPb3Cl10, state by state

The nominal charges in PtPb3Cl10 are Pt +4, Pb +2 and Cl -1. A search with a learned interatomic potential found its low states, of which a few were chosen to stand for the rest. The states were relaxed in DFT (VASP 6.6.1, r²SCAN+rVV10, PAW, a cutoff of 600 eV, no spin-orbit coupling and no U), keeping their symmetry. They were picked by the potential's energies, as the lowest states of the close polymorphs and of some unlike ones, so some low states are left out. The relaxations used a coarser k-mesh than the final energies and bands. Spins started parallel, so other magnetic orders weren't tried here. A structure is given by its space group, its conventional cell in Å and degrees, and one atom of each site, with its Wyckoff position and fractional coordinates. Wave vectors and meshes refer to the primitive cell that was calculated, which isn't always the one printed. An atom's neighbours are those within 1.2 times the distance of its nearest, with each distance scaled by the two atoms' covalent radii, and any within the sum of those radii.

S1, an ordered state, has 28 atoms in the cell that was calculated.
Its relaxation, from the learned potential's structure, with the volume in Å³/atom, the pressure in GPa, the largest force in eV/Å and the energy in meV/atom above the last step's:
26.372 +1.28 0.234 +7.55
26.903 +0.75 0.228 +6.58
26.903 +0.08 0.023 +4.71
26.903 +0.01 0.105 +0.56
26.369 +0.55 0.109 +1.13
26.818 +0.07 0.014 0.00
Relaxed:
P-1; a 6.602, b 9.897, c 11.711, α 89.6, β 79.6, γ 86.1
Pt 1d 0.500 0.000 0.000
Pt 1f 0.500 0.000 0.500
Pb 2i 0.014 0.741 0.002
Pb 2i 0.001 0.258 0.493
Pb 2i 0.335 0.464 0.718
Cl 2i 0.629 0.876 0.645
Cl 2i 0.171 0.994 0.114
Cl 2i 0.933 0.313 0.261
Cl 2i 0.442 0.798 0.415
Cl 2i 0.538 0.212 0.075
Cl 2i 0.651 0.891 0.144
Cl 2i 0.167 0.003 0.609
Cl 2i 0.982 0.327 0.752
Cl 2i 0.739 0.520 0.039
Cl 2i 0.260 0.479 0.474
Pt has 6 Cl at 2.32–2.34 Å; Pb has 6 or 8 Cl at 2.71–3.24 Å.
By those neighbours, no two Pt share an anion; the Pb polyhedra share corners and edges with one another and form a three-dimensional network. All the bonds between cations and anions together form a three-dimensional network.

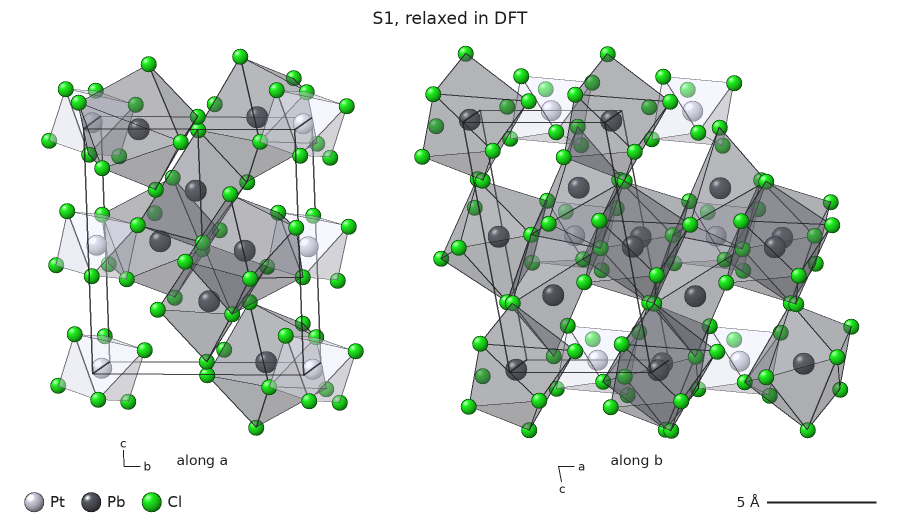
S1, relaxed in DFT, seen along a (left) and along b (right), with its conventional cell outlined. Polyhedra are drawn round Pt and Pb.

Volume 26.82 Å³/atom. Energy +0.2 meV/atom above DFT's lowest, where the learned potential had 0.0 above its own lowest of these.
On the final k-mesh, 4×3×2, the largest force is 0.019 eV/Å.
The gap is 1.86 eV, and the smallest direct one 1.89 eV.
The valence top lies at Y, and is 51% Cl p, 27% Pt d and 20% Pb s. Its inverse masses along x, y and z are 0.54, 0.01 and 1.03 per electron mass.
The conduction bottom lies at Z, and is 60% Pt d, 32% Cl p and 3% Cl s. Its inverse masses along x, y and z are 0.40, 0.54 and 0.34 per electron mass.
The relaxation and the bands in r²SCAN+rVV10 took 35.8 CPU core-hours.
In our DFT code, on that code's own k-mesh, r²SCAN without rVV10 gives a gap of 1.88 eV and the hybrid with 22.8% exact exchange 3.46 eV. That share is 1/ε∞, with ε∞ = 4.39 from r²SCAN's linear response for this state. Adding the shift gives 3.44 eV.
The bands nearest the valence top, in eV from it:
Γ: -0.41 -0.37 -0.35 -0.01 1.88 2.11 2.38 2.47
X: -0.44 -0.38 -0.16 -0.12 1.90 2.19 2.32 2.42
Y: -0.48 -0.43 -0.18 0.00 1.97 2.14 2.38 2.47
Z: -0.41 -0.36 -0.19 -0.08 1.86 2.15 2.30 2.40
R_2: -0.37 -0.30 -0.21 -0.11 1.97 2.13 2.26 2.42
T_2: -0.35 -0.28 -0.22 -0.03 1.94 2.08 2.32 2.42
U_2: -0.39 -0.34 -0.27 -0.15 1.90 2.17 2.25 2.39
V_2: -0.43 -0.24 -0.23 -0.14 1.99 2.21 2.33 2.43
0.5 of the way from Γ to X: -0.43 -0.38 -0.27 -0.04 1.89 2.14 2.36 2.44
0.5 of the way from Y to Γ: -0.43 -0.38 -0.24 0.00 1.93 2.12 2.38 2.47
0.5 of the way from Γ to Z: -0.40 -0.28 -0.27 -0.06 1.91 2.16 2.30 2.39
0.5 of the way from R_2 to Γ: -0.40 -0.35 -0.24 -0.09 1.91 2.11 2.36 2.39
0.5 of the way from Γ to T_2: -0.40 -0.34 -0.25 -0.04 1.91 2.14 2.31 2.39
0.5 of the way from U_2 to Γ: -0.37 -0.31 -0.26 -0.12 1.90 2.13 2.34 2.40
0.5 of the way from Γ to V_2: -0.44 -0.33 -0.23 -0.07 1.94 2.15 2.37 2.44
The density of states per eV and atom, smeared by 0.1 eV, against the energy in eV from the valence top. An orbital's share counts only what lies in the atoms' spheres. Energies with no states are left out. Columns: total, Cl p, Pt s, Pt d, Pb s, Pb p.
-7.4: 0.05 0.00 0.00 0.00 0.03 0.00
-7.2: 0.46 0.03 0.01 0.00 0.24 0.00
-7.0: 0.69 0.04 0.01 0.01 0.37 0.00
-6.8: 0.42 0.02 0.01 0.00 0.22 0.00
-6.6: 0.25 0.01 0.01 0.00 0.13 0.00
-6.4: 0.21 0.01 0.01 0.00 0.11 0.00
-6.2: 0.07 0.00 0.00 0.00 0.04 0.00
-5.6: 0.18 0.04 0.02 0.06 0.01 0.00
-5.4: 0.49 0.10 0.08 0.17 0.01 0.00
-5.2: 0.79 0.17 0.18 0.25 0.01 0.00
-5.0: 0.64 0.14 0.24 0.16 0.01 0.00
-4.8: 0.20 0.04 0.04 0.06 0.00 0.00
-4.6: 0.60 0.09 0.01 0.25 0.01 0.00
-4.4: 0.73 0.11 0.01 0.31 0.02 0.01
-4.2: 0.55 0.08 0.00 0.24 0.01 0.00
-4.0: 0.13 0.02 0.00 0.04 0.00 0.00
-3.8: 0.27 0.08 0.00 0.00 0.00 0.01
-3.6: 0.50 0.16 0.00 0.01 0.00 0.01
-3.4: 0.64 0.20 0.00 0.01 0.00 0.01
-3.2: 0.77 0.25 0.00 0.01 0.00 0.01
-3.0: 0.59 0.19 0.00 0.01 0.00 0.02
-2.8: 0.74 0.23 0.00 0.02 0.00 0.04
-2.6: 0.75 0.24 0.00 0.02 0.01 0.03
-2.4: 0.82 0.27 0.00 0.03 0.01 0.03
-2.2: 0.95 0.32 0.00 0.03 0.01 0.03
-2.0: 1.19 0.42 0.00 0.04 0.01 0.03
-1.8: 1.30 0.47 0.00 0.05 0.01 0.02
-1.6: 1.48 0.56 0.00 0.05 0.01 0.02
-1.4: 1.53 0.60 0.00 0.06 0.01 0.01
-1.2: 1.50 0.60 0.00 0.06 0.02 0.01
-1.0: 1.50 0.60 0.00 0.07 0.03 0.01
-0.8: 1.47 0.58 0.00 0.08 0.05 0.01
-0.6: 1.37 0.52 0.00 0.11 0.09 0.01
-0.4: 1.04 0.36 0.00 0.15 0.08 0.01
-0.2: 0.65 0.21 0.00 0.13 0.06 0.00
0.0: 0.19 0.06 0.00 0.04 0.02 0.00
0.2: 0.01 0.00 0.00 0.00 0.00 0.00
1.8: 0.13 0.03 0.00 0.05 0.00 0.00
2.0: 0.33 0.08 0.00 0.13 0.00 0.00
2.2: 0.40 0.10 0.00 0.16 0.00 0.00
2.4: 0.50 0.13 0.00 0.21 0.00 0.00
2.6: 0.06 0.02 0.00 0.03 0.00 0.00
3.6: 0.01 0.00 0.00 0.00 0.00 0.00
3.8: 0.12 0.01 0.00 0.00 0.00 0.04
4.0: 0.16 0.01 0.00 0.00 0.00 0.06
4.2: 0.27 0.02 0.00 0.00 0.00 0.09
4.4: 0.46 0.03 0.00 0.00 0.00 0.16
4.6: 0.60 0.05 0.00 0.00 0.00 0.21
4.8: 0.59 0.05 0.01 0.00 0.00 0.21
5.0: 0.57 0.05 0.01 0.00 0.00 0.21
5.2: 0.70 0.07 0.01 0.00 0.00 0.26
5.4: 0.57 0.06 0.00 0.00 0.00 0.21
5.6: 0.85 0.10 0.01 0.00 0.00 0.32
5.8: 0.60 0.07 0.01 0.00 0.00 0.23
6.0: 0.49 0.06 0.01 0.00 0.00 0.19

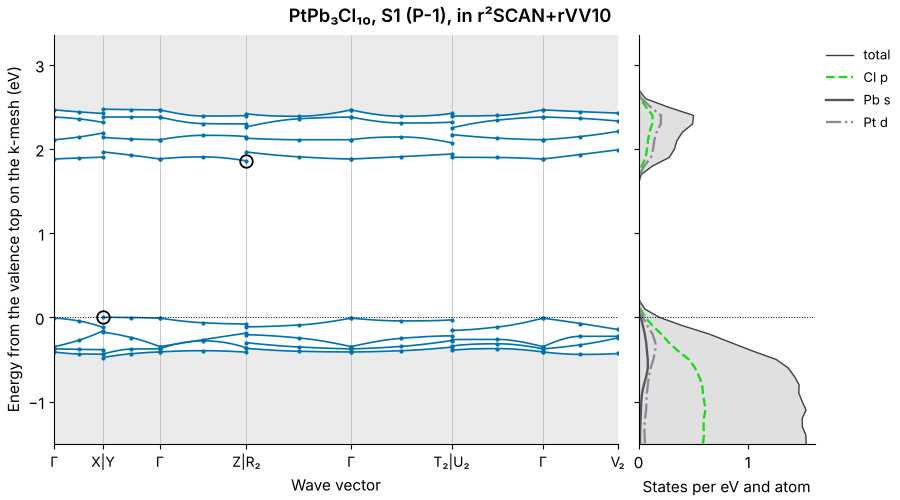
Bands and density of states of S1, in its cell of 28 atoms. The gap is 1.86 eV and indirect. The valence top lies at Y with most weight on Cl p, and the conduction bottom at Z with most on Pt d. Dots are calculated levels and lines join them in order of energy; only 8 bands round the valence top were kept, and any others lie in the grey areas. Rings mark the band edges.

S11, an ordered state, has 56 atoms in the cell that was calculated.
Its relaxation, from the learned potential's structure, with the volume in Å³/atom, the pressure in GPa, the largest force in eV/Å and the energy in meV/atom above the last step's:
26.385 +1.23 0.267 +4.05
26.916 +0.80 0.262 +3.63
26.802 +0.12 0.047 +1.44
26.776 +0.03 0.043 +1.37
26.761 +0.10 0.007 +1.30
26.761 +0.06 0.107 +0.14
27.300 -0.30 0.110 +0.86
26.717 +0.09 0.038 0.00
Relaxed:
P1; a 7.553, b 8.495, c 23.621, α 88.9, β 87.9, γ 81.1
Pt 0.785 0.506 0.904
Pt 0.255 0.501 0.654
Pt 0.738 0.498 0.408
Pt 0.307 0.489 0.158
Pb 0.831 0.804 0.713
Pb 0.682 0.198 0.594
Pb 0.456 0.758 0.530
Pb 0.060 0.246 0.779
Pb 0.360 0.803 0.840
Pb 0.213 0.211 0.962
Pb 0.880 0.773 0.215
Pb 0.753 0.190 0.095
Pb 0.494 0.775 0.023
Pb 0.582 0.203 0.277
Pb 0.299 0.797 0.348
Pb 0.151 0.206 0.466
Cl 0.017 0.925 0.810
Cl 0.714 0.781 0.914
Cl 0.326 0.230 0.677
Cl 0.038 0.118 0.573
Cl 0.367 0.133 0.848
Cl 0.717 0.864 0.601
Cl 0.556 0.088 0.995
Cl 0.472 0.882 0.733
Cl 0.954 0.473 0.657
Cl 0.084 0.522 0.883
Cl 0.856 0.231 0.894
Cl 0.485 0.491 0.926
Cl 0.226 0.551 0.751
Cl 0.182 0.772 0.631
Cl 0.799 0.136 0.707
Cl 0.846 0.485 0.000
Cl 0.284 0.452 0.557
Cl 0.725 0.526 0.807
Cl 0.555 0.529 0.651
Cl 0.197 0.883 0.953
Cl 0.954 0.893 0.319
Cl 0.663 0.773 0.421
Cl 0.374 0.214 0.175
Cl 0.106 0.105 0.068
Cl 0.308 0.123 0.353
Cl 0.740 0.864 0.102
Cl 0.495 0.080 0.500
Cl 0.527 0.896 0.249
Cl 0.009 0.473 0.141
Cl 0.039 0.517 0.392
Cl 0.805 0.224 0.395
Cl 0.435 0.480 0.423
Cl 0.608 0.501 0.174
Cl 0.246 0.762 0.140
Cl 0.235 0.521 0.254
Cl 0.783 0.471 0.505
Cl 0.377 0.451 0.061
Cl 0.694 0.532 0.311
Cl 0.887 0.110 0.202
Cl 0.153 0.869 0.458
Pt has 6 Cl at 2.32–2.35 Å; Pb has 4 to 8 Cl at 2.71–3.37 Å (uncounted ones from 3.25).
By those neighbours, no two Pt share an anion; the Pb polyhedra share corners and edges with one another and form sheets. All the bonds between cations and anions together form a three-dimensional network.

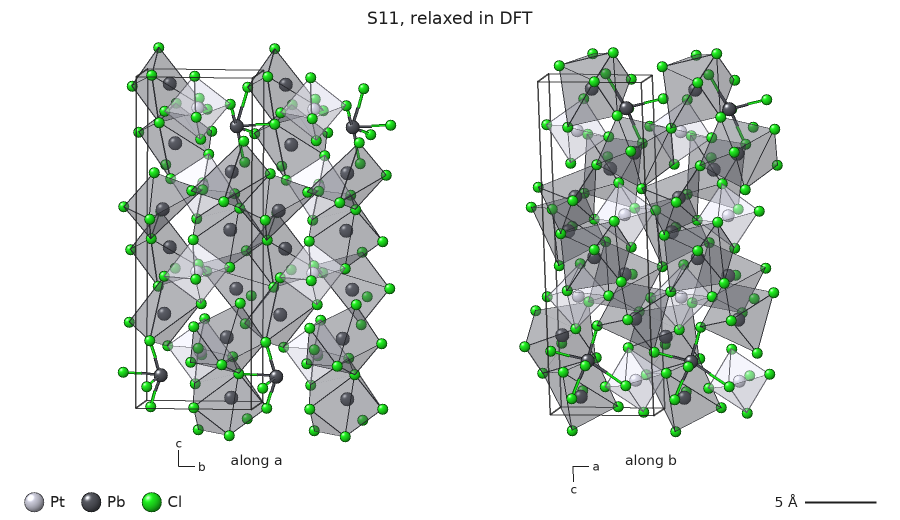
S11, relaxed in DFT, seen along a (left) and along b (right), with its conventional cell outlined. Polyhedra are drawn round Pt and Pb where four to nine neighbours enclose it.

Volume 26.72 Å³/atom. Energy +3.8 meV/atom above DFT's lowest, where the learned potential had +4.3 above its own lowest of these.
On the final k-mesh, 3×3×1, the largest force is 0.034 eV/Å.
The gap is 1.69 eV, and direct.
The valence top lies at k = (0.000, 0.333, 0.000) in the calculated cell's axes, and is 63% Cl p, 18% Pb s and 17% Pt d. Its inverse masses along x, y and z are 0.34, 0.45 and 0.05 per electron mass.
The conduction bottom lies at k = (0.000, 0.333, 0.000) in the calculated cell's axes, and is 64% Pt d, 29% Cl p and 4% Cl s. Its inverse masses along x, y and z are 2.76, 0.16 and 0.84 per electron mass.
The relaxation and the bands in r²SCAN+rVV10 took 111.37 CPU core-hours.
In our DFT code, on that code's own k-mesh, r²SCAN without rVV10 gives a gap of 1.66 eV and the hybrid with 22.8% exact exchange 3.22 eV. That share is 1/ε∞, with ε∞ = 4.39 from r²SCAN's linear response for S1, since this one's own ε∞ wasn't calculated. Adding the shift gives 3.25 eV.
The density of states per eV and atom, smeared by 0.1 eV, against the energy in eV from the valence top. An orbital's share counts only what lies in the atoms' spheres. Energies with no states are left out. Columns: total, Cl p, Pt s, Pt d, Pb s, Pb p.
-7.4: 0.01 0.00 0.00 0.00 0.01 0.00
-7.2: 0.30 0.02 0.00 0.00 0.16 0.00
-7.0: 0.60 0.04 0.00 0.01 0.32 0.00
-6.8: 0.44 0.03 0.00 0.00 0.23 0.00
-6.6: 0.25 0.02 0.00 0.00 0.13 0.00
-6.4: 0.28 0.02 0.01 0.00 0.15 0.00
-6.2: 0.21 0.01 0.01 0.00 0.11 0.00
-6.0: 0.04 0.00 0.00 0.00 0.02 0.00
-5.8: 0.03 0.01 0.00 0.01 0.00 0.00
-5.6: 0.18 0.04 0.03 0.06 0.01 0.00
-5.4: 0.51 0.11 0.10 0.17 0.01 0.00
-5.2: 0.91 0.20 0.22 0.28 0.01 0.00
-5.0: 0.49 0.11 0.18 0.12 0.00 0.00
-4.8: 0.14 0.02 0.01 0.05 0.00 0.00
-4.6: 0.63 0.10 0.01 0.26 0.01 0.01
-4.4: 1.02 0.16 0.01 0.43 0.02 0.01
-4.2: 0.36 0.05 0.00 0.15 0.01 0.00
-4.0: 0.01 0.00 0.00 0.00 0.00 0.00
-3.8: 0.10 0.03 0.00 0.00 0.00 0.00
-3.6: 0.53 0.17 0.00 0.01 0.00 0.01
-3.4: 0.83 0.27 0.01 0.02 0.00 0.01
-3.2: 0.62 0.20 0.00 0.01 0.00 0.01
-3.0: 0.47 0.15 0.00 0.01 0.00 0.02
-2.8: 0.51 0.16 0.00 0.01 0.00 0.02
-2.6: 0.79 0.25 0.00 0.03 0.01 0.03
-2.4: 0.84 0.27 0.00 0.03 0.01 0.03
-2.2: 0.88 0.29 0.00 0.03 0.01 0.03
-2.0: 1.06 0.36 0.00 0.04 0.01 0.03
-1.8: 1.16 0.41 0.00 0.04 0.01 0.03
-1.6: 1.41 0.52 0.00 0.05 0.01 0.02
-1.4: 1.59 0.62 0.00 0.06 0.02 0.02
-1.2: 1.78 0.71 0.00 0.07 0.02 0.02
-1.0: 1.81 0.72 0.00 0.09 0.02 0.01
-0.8: 1.45 0.55 0.00 0.13 0.03 0.01
-0.6: 1.19 0.43 0.00 0.14 0.05 0.01
-0.4: 1.09 0.38 0.00 0.13 0.08 0.01
-0.2: 0.84 0.30 0.00 0.08 0.09 0.01
0.0: 0.34 0.12 0.00 0.03 0.04 0.00
0.2: 0.01 0.00 0.00 0.00 0.00 0.00
1.6: 0.03 0.01 0.00 0.01 0.00 0.00
1.8: 0.10 0.02 0.00 0.04 0.00 0.00
2.0: 0.32 0.08 0.00 0.13 0.00 0.00
2.2: 0.47 0.12 0.00 0.19 0.00 0.00
2.4: 0.26 0.07 0.00 0.11 0.00 0.00
2.6: 0.20 0.06 0.00 0.08 0.00 0.00
2.8: 0.04 0.01 0.00 0.02 0.00 0.00
3.8: 0.01 0.00 0.00 0.00 0.00 0.00
4.0: 0.15 0.01 0.00 0.00 0.00 0.05
4.2: 0.32 0.02 0.00 0.00 0.00 0.12
4.4: 0.44 0.03 0.00 0.00 0.00 0.16
4.6: 0.52 0.04 0.01 0.00 0.00 0.19
4.8: 0.60 0.05 0.01 0.00 0.00 0.22
5.0: 0.65 0.06 0.01 0.00 0.00 0.24
5.2: 0.60 0.06 0.01 0.00 0.00 0.22
5.4: 0.62 0.06 0.01 0.00 0.00 0.23
5.6: 0.63 0.07 0.01 0.00 0.00 0.23
5.8: 0.57 0.07 0.01 0.00 0.00 0.21
6.0: 0.49 0.06 0.01 0.00 0.00 0.18

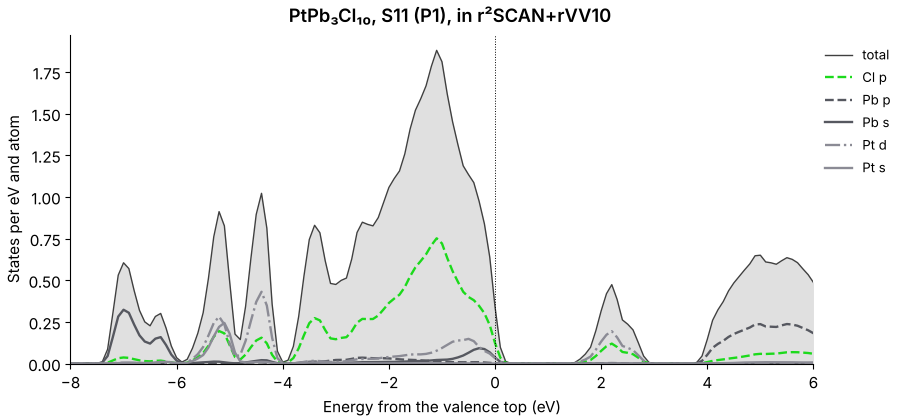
Density of states of S11, smeared by 0.1 eV. The gap on the k-mesh is 1.69 eV. The valence top has most weight on Cl p, and the conduction bottom on Pt d. No bands along a path were calculated for this cell of 56 atoms.

S12, an ordered state, has 28 atoms in the cell that was calculated.
Its relaxation, from the learned potential's structure, with the volume in Å³/atom, the pressure in GPa, the largest force in eV/Å and the energy in meV/atom above the last step's:
26.252 +1.23 0.231 +2.26
26.780 +0.77 0.224 +1.89
26.635 +0.08 0.021 0.00
Relaxed:
P21; a 7.230, b 12.388, c 8.431, α 90.0, β 99.0, γ 90.0
Pt 2a 0.783 0.821 0.012
Pb 2a 0.659 0.417 0.265
Pb 2a 0.775 0.195 0.690
Pb 2a 0.114 0.061 0.324
Cl 2a 0.599 0.628 0.409
Cl 2a 0.862 0.848 0.287
Cl 2a 0.189 0.708 0.634
Cl 2a 0.979 0.996 0.600
Cl 2a 0.519 0.267 0.971
Cl 2a 0.710 0.795 0.735
Cl 2a 0.089 0.875 0.000
Cl 2a 0.319 0.501 0.019
Cl 2a 0.123 0.142 0.961
Cl 2a 0.612 0.394 0.597
Pt has 6 Cl at 2.31–2.34 Å; Pb has 7 or 8 Cl at 2.78–3.35 Å.
By those neighbours, no two Pt share an anion; the Pb polyhedra share corners, edges and faces with one another and form a three-dimensional network. All the bonds between cations and anions together form a three-dimensional network.

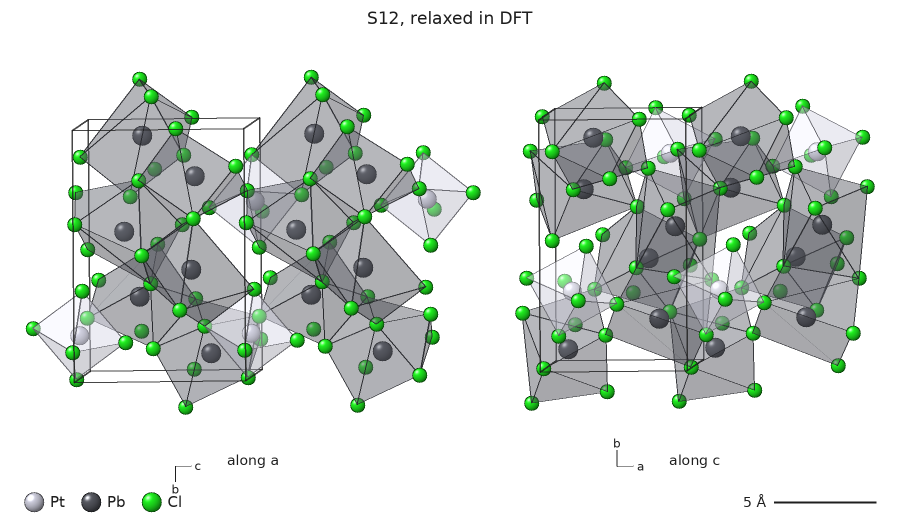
S12, relaxed in DFT, seen along a (left) and along c (right), with its conventional cell outlined. Polyhedra are drawn round Pt and Pb.

Volume 26.63 Å³/atom. Energy +2.6 meV/atom above DFT's lowest, where the learned potential had +4.5 above its own lowest of these.
On the final k-mesh, 3×3×2, the largest force is 0.022 eV/Å.
The gap is 2.04 eV, and direct.
The valence top lies at B, and is 52% Cl p, 25% Pt d and 21% Pb s. Its inverse masses along x, y and z are 0.29, 1.02 and 0.06 per electron mass.
The conduction bottom lies at B, and is 62% Pt d, 30% Cl p and 4% Cl s. Its inverse masses along x, y and z are 1.42, 1.09 and 0.42 per electron mass.
The relaxation and the bands in r²SCAN+rVV10 took 916 s on 60 CPU cores (Intel(R) Xeon(R) Processor).
In our DFT code, on that code's own k-mesh, r²SCAN without rVV10 gives a gap of 2.05 eV and the hybrid with 21.2% exact exchange 3.50 eV. That share is 1/ε∞, with ε∞ = 4.71 from r²SCAN's linear response for S7, since this one's own ε∞ wasn't calculated. Adding the shift gives 3.50 eV.
The bands nearest the valence top, in eV from it:
Γ: -0.44 -0.43 -0.34 -0.29 -0.25 -0.18 -0.08 -0.07 2.12 2.31 2.43 2.57 4.29 4.34 4.57 4.76
Z: -0.37 -0.37 -0.33 -0.33 -0.19 -0.19 -0.18 -0.18 2.31 2.31 2.41 2.41 4.38 4.38 4.76 4.76
D: -0.43 -0.43 -0.33 -0.33 -0.17 -0.17 -0.11 -0.11 2.27 2.27 2.48 2.48 4.37 4.37 4.69 4.69
B: -0.41 -0.37 -0.36 -0.35 -0.20 -0.15 -0.11 0.01 2.05 2.33 2.55 2.56 4.31 4.44 4.64 4.69
A: -0.44 -0.44 -0.34 -0.31 -0.21 -0.18 -0.10 -0.01 2.41 2.49 2.58 2.61 4.28 4.51 4.54 4.61
E: -0.39 -0.39 -0.31 -0.31 -0.21 -0.21 -0.07 -0.07 2.43 2.43 2.61 2.61 4.46 4.46 4.70 4.70
C_2: -0.47 -0.47 -0.33 -0.33 -0.29 -0.29 -0.02 -0.02 2.40 2.40 2.57 2.57 4.36 4.36 4.85 4.85
Y_2: -0.50 -0.39 -0.35 -0.34 -0.31 -0.29 -0.02 -0.01 2.39 2.42 2.51 2.62 4.29 4.52 4.74 4.85
0.5 of the way from Γ to Z: -0.42 -0.39 -0.35 -0.31 -0.25 -0.19 -0.11 -0.10 2.18 2.32 2.42 2.51 4.33 4.37 4.64 4.75
0.5 of the way from Z to D: -0.39 -0.39 -0.29 -0.29 -0.21 -0.21 -0.13 -0.13 2.28 2.28 2.46 2.46 4.39 4.39 4.70 4.70
0.5 of the way from D to B: -0.43 -0.40 -0.36 -0.33 -0.20 -0.14 -0.11 -0.05 2.11 2.35 2.49 2.54 4.33 4.42 4.66 4.67
0.5 of the way from B to Γ: -0.48 -0.38 -0.35 -0.31 -0.27 -0.15 -0.10 -0.01 2.09 2.32 2.49 2.56 4.28 4.42 4.62 4.71
0.5 of the way from Γ to A: -0.40 -0.39 -0.35 -0.31 -0.25 -0.16 -0.08 -0.02 2.27 2.43 2.47 2.56 4.31 4.44 4.61 4.65
0.5 of the way from A to E: -0.42 -0.41 -0.33 -0.29 -0.20 -0.20 -0.11 -0.02 2.41 2.47 2.59 2.62 4.34 4.52 4.60 4.63
0.5 of the way from E to Z: -0.42 -0.42 -0.32 -0.32 -0.16 -0.16 -0.10 -0.10 2.35 2.35 2.52 2.52 4.41 4.41 4.75 4.75
0.5 of the way from Z to C_2: -0.41 -0.41 -0.32 -0.32 -0.25 -0.25 -0.07 -0.07 2.37 2.37 2.47 2.47 4.41 4.41 4.73 4.73
0.5 of the way from C_2 to Y_2: -0.47 -0.44 -0.33 -0.33 -0.29 -0.29 -0.02 -0.01 2.39 2.41 2.53 2.60 4.31 4.46 4.76 4.92
0.5 of the way from Y_2 to Γ: -0.45 -0.41 -0.35 -0.31 -0.26 -0.19 -0.07 -0.03 2.28 2.38 2.45 2.58 4.26 4.46 4.67 4.79
The density of states per eV and atom, smeared by 0.1 eV, against the energy in eV from the valence top. An orbital's share counts only what lies in the atoms' spheres. Energies with no states are left out. Columns: total, Cl p, Pt s, Pt d, Pb s, Pb p.
-7.2: 0.08 0.01 0.00 0.00 0.04 0.00
-7.0: 0.54 0.03 0.00 0.00 0.28 0.00
-6.8: 0.63 0.04 0.01 0.01 0.34 0.00
-6.6: 0.29 0.02 0.00 0.00 0.15 0.00
-6.4: 0.24 0.01 0.00 0.00 0.13 0.00
-6.2: 0.28 0.02 0.01 0.00 0.15 0.00
-6.0: 0.08 0.00 0.01 0.00 0.04 0.00
-5.4: 0.15 0.03 0.02 0.05 0.01 0.00
-5.2: 0.50 0.10 0.08 0.17 0.01 0.00
-5.0: 1.18 0.25 0.30 0.35 0.01 0.00
-4.8: 0.30 0.07 0.12 0.07 0.00 0.00
-4.6: 0.05 0.01 0.00 0.02 0.00 0.00
-4.4: 0.71 0.11 0.01 0.29 0.01 0.01
-4.2: 1.23 0.19 0.02 0.51 0.02 0.01
-4.0: 0.16 0.02 0.00 0.07 0.00 0.00
-3.6: 0.11 0.04 0.00 0.00 0.00 0.00
-3.4: 0.63 0.20 0.00 0.01 0.00 0.01
-3.2: 0.85 0.28 0.00 0.02 0.00 0.01
-3.0: 0.75 0.24 0.00 0.02 0.00 0.02
-2.8: 0.51 0.16 0.00 0.01 0.01 0.02
-2.6: 0.58 0.18 0.00 0.02 0.01 0.03
-2.4: 0.89 0.28 0.00 0.03 0.01 0.04
-2.2: 0.85 0.27 0.00 0.03 0.01 0.03
-2.0: 0.86 0.29 0.00 0.03 0.01 0.03
-1.8: 1.02 0.36 0.00 0.03 0.01 0.03
-1.6: 1.19 0.44 0.00 0.04 0.01 0.02
-1.4: 1.42 0.54 0.00 0.05 0.01 0.02
-1.2: 1.55 0.60 0.00 0.06 0.02 0.02
-1.0: 1.79 0.71 0.00 0.07 0.02 0.01
-0.8: 1.79 0.72 0.00 0.08 0.04 0.01
-0.6: 1.46 0.58 0.00 0.10 0.04 0.01
-0.4: 1.39 0.50 0.00 0.18 0.07 0.01
-0.2: 1.11 0.38 0.00 0.17 0.09 0.01
0.0: 0.51 0.17 0.00 0.08 0.05 0.00
0.2: 0.02 0.01 0.00 0.00 0.00 0.00
2.0: 0.04 0.01 0.00 0.01 0.00 0.00
2.2: 0.19 0.05 0.00 0.08 0.00 0.00
2.4: 0.70 0.18 0.00 0.29 0.00 0.01
2.6: 0.47 0.12 0.00 0.19 0.00 0.00
2.8: 0.02 0.01 0.00 0.01 0.00 0.00
4.2: 0.15 0.01 0.00 0.00 0.00 0.06
4.4: 0.47 0.03 0.00 0.00 0.00 0.18
4.6: 0.48 0.03 0.00 0.00 0.00 0.18
4.8: 0.76 0.06 0.01 0.00 0.00 0.28
5.0: 0.64 0.06 0.01 0.00 0.00 0.23
5.2: 0.48 0.05 0.01 0.00 0.00 0.18
5.4: 0.59 0.06 0.01 0.00 0.00 0.21
5.6: 0.70 0.08 0.01 0.00 0.00 0.26
5.8: 0.67 0.08 0.01 0.00 0.00 0.25
6.0: 0.62 0.07 0.02 0.00 0.00 0.24
6.2: 0.41 0.05 0.01 0.00 0.00 0.16
6.4: 0.41 0.05 0.01 0.00 0.00 0.15
6.6: 0.05 0.01 0.00 0.00 0.00 0.02
7.2: 0.01 0.00 0.01 0.00 0.00 0.00
7.4: 0.07 0.01 0.10 0.00 0.00 0.00
7.6: 0.35 0.04 0.54 0.00 0.00 0.01
7.8: 0.27 0.04 0.42 0.00 0.00 0.01
8.0: 0.02 0.00 0.03 0.00 0.00 0.00
8.2: 0.07 0.00 0.01 0.00 0.00 0.00
8.4: 0.27 0.01 0.02 0.00 0.00 0.01
8.6: 0.33 0.02 0.02 0.00 0.00 0.01
8.8: 0.21 0.01 0.01 0.00 0.00 0.01
9.0: 0.34 0.01 0.01 0.00 0.00 0.01
9.2: 0.55 0.02 0.01 0.00 0.00 0.01
9.4: 0.64 0.03 0.01 0.00 0.00 0.01
9.6: 0.85 0.04 0.01 0.00 0.00 0.02
9.8: 0.70 0.03 0.01 0.00 0.00 0.01
10.0: 0.78 0.04 0.01 0.00 0.00 0.02
10.2: 0.79 0.04 0.01 0.00 0.00 0.02

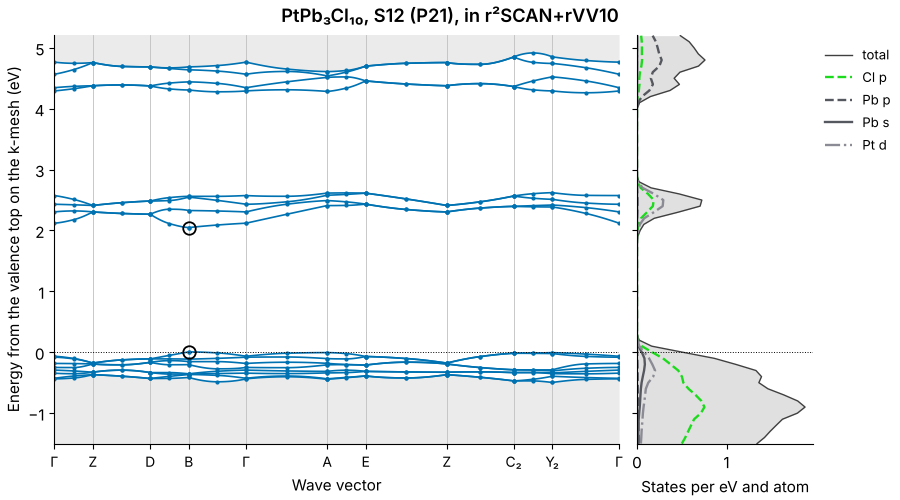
Bands and density of states of S12, in its cell of 28 atoms. The gap is 2.04 eV and direct. The valence top lies at B with most weight on Cl p, and the conduction bottom at B with most on Pt d. Dots are calculated levels and lines join them in order of energy; only 16 bands round the valence top were kept, and any others lie in the grey areas. Rings mark the band edges.

S125, an ordered state, has 56 atoms in the cell that was calculated.
Relaxed:
P-1; a 7.385, b 7.385, c 28.554, α 94.9, β 97.0, γ 101.6
Pt 1f 0.500 0.000 0.500
Pt 2i 0.037 0.789 0.750
Pt 1e 0.500 0.500 0.000
Pb 2i 0.191 0.379 0.541
Pb 2i 0.350 0.430 0.698
Pb 2i 0.752 0.939 0.637
Pb 2i 0.729 0.155 0.802
Pb 2i 0.838 0.151 0.959
Pb 2i 0.300 0.618 0.864
Cl 2i 0.584 0.177 0.694
Cl 2i 0.998 0.643 0.555
Cl 2i 0.071 0.235 0.627
Cl 2i 0.483 0.579 0.619
Cl 2i 0.016 0.485 0.767
Cl 2i 0.426 0.022 0.577
Cl 2i 0.048 0.701 0.670
Cl 2i 0.577 0.322 0.508
Cl 2i 0.715 0.752 0.733
Cl 2i 0.805 0.996 0.531
Cl 2i 0.814 0.569 0.992
Cl 2i 0.480 0.393 0.806
Cl 2i 0.607 0.946 0.873
Cl 2i 0.958 0.366 0.881
Cl 2i 0.029 0.881 0.830
Cl 2i 0.444 0.351 0.923
Cl 2i 0.056 0.092 0.734
Cl 2i 0.356 0.825 0.766
Cl 2i 0.912 0.058 0.055
Cl 2i 0.533 0.225 0.030
Pt has 6 Cl at 2.30–2.33 Å; Pb has 6 or 8 Cl at 2.67–3.31 Å (uncounted ones from 3.30).
By those neighbours, no two Pt share an anion; the Pb polyhedra share corners and edges with one another and form a three-dimensional network. All the bonds between cations and anions together form a three-dimensional network.
Volume 26.87 Å³/atom. Energy +13.1 meV/atom above DFT's lowest, where the learned potential had +13.0 above its own lowest of these.
On the final k-mesh, 3×3×1, the largest force is 0.053 eV/Å.
The gap is 1.70 eV, and the smallest direct one 1.78 eV.
The valence top lies at k = (0.333, 0.000, 0.000) in the calculated cell's axes, and is 60% Cl p, 26% Pb s and 11% Pt d. Its inverse masses along x, y and z are 0.20, 0.26 and -0.01 per electron mass.
The conduction bottom lies at k = (0.000, 0.000, 0.000) in the calculated cell's axes, and is 63% Pt d, 27% Cl p, 5% Cl s and 5% Pb p. Its inverse masses along x, y and z are 2.08, 2.23 and 0.42 per electron mass.
The relaxation and the bands in r²SCAN+rVV10 took 86.98 CPU core-hours.
In our DFT code, on that code's own k-mesh, r²SCAN without rVV10 gives a gap of 1.70 eV and the hybrid with 22.8% exact exchange 3.16 eV. That share is 1/ε∞, with ε∞ = 4.39 from r²SCAN's linear response for S1, since this one's own ε∞ wasn't calculated. Adding the shift gives 3.16 eV.

S13, an ordered state, has 28 atoms in the cell that was calculated.
Its relaxation, from the learned potential's structure, with the volume in Å³/atom, the pressure in GPa, the largest force in eV/Å and the energy in meV/atom above the last step's:
25.259 +1.31 0.285 +2.78
25.767 +0.81 0.282 +2.64
25.555 +0.06 0.029 0.00
Relaxed:
P-1; a 8.549, b 9.372, c 10.682, α 108.7, β 109.8, γ 101.6
Pt 2i 0.256 0.865 0.151
Pb 2i 0.021 0.436 0.709
Pb 2i 0.651 0.825 0.055
Pb 2i 0.667 0.711 0.481
Cl 2i 0.627 0.344 0.878
Cl 2i 0.545 0.045 0.259
Cl 2i 0.308 0.505 0.389
Cl 2i 0.149 0.158 0.682
Cl 2i 0.029 0.707 0.571
Cl 2i 0.388 0.556 0.762
Cl 2i 0.034 0.317 0.969
Cl 2i 0.845 0.921 0.818
Cl 2i 0.762 0.157 0.077
Cl 2i 0.719 0.123 0.622
Pt has 6 Cl at 2.32–2.35 Å; Pb has 5 or 6 Cl at 2.68–3.12 Å.
By those neighbours, no two Pt share an anion; the Pb polyhedra share corners, edges and faces with one another and form sheets. All the bonds between cations and anions together form a three-dimensional network.

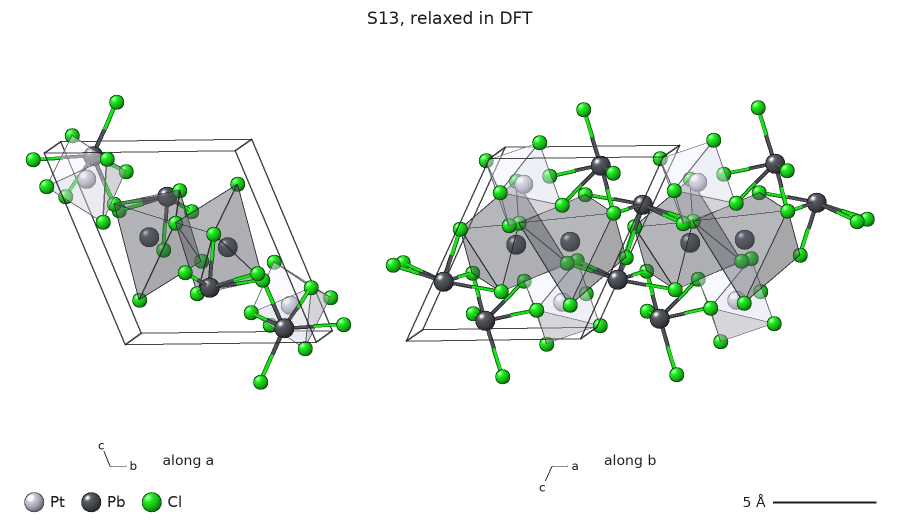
S13, relaxed in DFT, seen along a (left) and along b (right), with its conventional cell outlined. Polyhedra are drawn round Pt and Pb where four to nine neighbours enclose it.

Volume 25.56 Å³/atom. Energy +2.2 meV/atom above DFT's lowest, where the learned potential had +4.5 above its own lowest of these.
On the final k-mesh, 3×3×3, the largest force is 0.030 eV/Å.
The gap is 2.04 eV, and the smallest direct one 2.09 eV.
The valence top lies at Y, and is 59% Cl p, 20% Pt d and 19% Pb s. Its inverse masses along x, y and z are 0.69, 0.18 and 0.56 per electron mass.
The conduction bottom lies at k = (0.333, 0.333, 0.000) in the calculated cell's axes, and is 61% Pt d, 33% Cl p and 4% Cl s. Its inverse masses along x, y and z are 0.46, 0.35 and 0.66 per electron mass.
The relaxation and the bands in r²SCAN+rVV10 took 20.85 CPU core-hours.
In our DFT code, on that code's own k-mesh, r²SCAN without rVV10 gives a gap of 2.05 eV and the hybrid with 22.8% exact exchange 3.60 eV. That share is 1/ε∞, with ε∞ = 4.39 from r²SCAN's linear response for S1, since this one's own ε∞ wasn't calculated. Adding the shift gives 3.59 eV.
The bands nearest the valence top, in eV from it:
Γ: -0.23 -0.15 -0.09 -0.08 2.14 2.30 2.32 2.46
X: -0.22 -0.19 -0.10 -0.08 2.15 2.20 2.39 2.41
Y: -0.25 -0.21 -0.15 0.04 2.19 2.28 2.41 2.42
Z: -0.23 -0.18 -0.15 -0.12 2.24 2.30 2.34 2.43
R_2: -0.20 -0.15 -0.09 -0.04 2.09 2.25 2.30 2.48
T_2: -0.19 -0.15 -0.09 0.00 2.09 2.16 2.42 2.46
U_2: -0.26 -0.21 -0.11 -0.02 2.21 2.29 2.37 2.39
V_2: -0.26 -0.20 -0.04 0.01 2.15 2.31 2.35 2.41
0.5 of the way from Γ to X: -0.27 -0.13 -0.12 -0.06 2.15 2.25 2.33 2.46
0.5 of the way from Y to Γ: -0.28 -0.18 -0.12 -0.04 2.17 2.27 2.36 2.45
0.5 of the way from Γ to Z: -0.22 -0.18 -0.12 -0.08 2.18 2.30 2.32 2.45
0.5 of the way from R_2 to Γ: -0.28 -0.16 -0.10 -0.07 2.11 2.27 2.32 2.48
0.5 of the way from Γ to T_2: -0.22 -0.14 -0.11 -0.05 2.12 2.23 2.37 2.46
0.5 of the way from U_2 to Γ: -0.24 -0.20 -0.09 -0.05 2.19 2.26 2.33 2.45
0.5 of the way from Γ to V_2: -0.29 -0.16 -0.07 -0.03 2.19 2.22 2.38 2.42
The density of states per eV and atom, smeared by 0.1 eV, against the energy in eV from the valence top. An orbital's share counts only what lies in the atoms' spheres. Energies with no states are left out. Columns: total, Cl p, Pt s, Pt d, Pb s, Pb p.
-7.4: 0.01 0.00 0.00 0.00 0.00 0.00
-7.2: 0.23 0.01 0.00 0.00 0.12 0.00
-7.0: 0.43 0.03 0.01 0.01 0.23 0.00
-6.8: 0.47 0.03 0.00 0.00 0.25 0.00
-6.6: 0.39 0.02 0.00 0.00 0.21 0.00
-6.4: 0.25 0.01 0.00 0.00 0.14 0.00
-6.2: 0.15 0.01 0.00 0.00 0.08 0.00
-6.0: 0.19 0.01 0.01 0.00 0.10 0.00
-5.8: 0.03 0.00 0.00 0.00 0.02 0.00
-5.6: 0.02 0.00 0.00 0.01 0.00 0.00
-5.4: 0.51 0.11 0.08 0.17 0.01 0.00
-5.2: 1.03 0.22 0.24 0.32 0.01 0.00
-5.0: 0.55 0.12 0.22 0.13 0.01 0.00
-4.8: 0.10 0.02 0.02 0.03 0.00 0.00
-4.6: 0.70 0.11 0.01 0.27 0.01 0.01
-4.4: 0.96 0.15 0.01 0.40 0.02 0.01
-4.2: 0.39 0.05 0.00 0.18 0.02 0.00
-4.0: 0.03 0.00 0.00 0.01 0.00 0.00
-3.8: 0.05 0.01 0.00 0.00 0.00 0.00
-3.6: 0.43 0.14 0.00 0.01 0.00 0.01
-3.4: 0.75 0.24 0.00 0.02 0.00 0.01
-3.2: 0.67 0.22 0.00 0.01 0.00 0.01
-3.0: 0.46 0.15 0.00 0.01 0.00 0.01
-2.8: 0.51 0.16 0.00 0.01 0.00 0.03
-2.6: 0.75 0.23 0.00 0.02 0.01 0.04
-2.4: 0.79 0.25 0.00 0.03 0.01 0.03
-2.2: 0.99 0.32 0.00 0.04 0.01 0.03
-2.0: 1.07 0.36 0.00 0.05 0.01 0.03
-1.8: 1.02 0.35 0.00 0.05 0.01 0.02
-1.6: 1.17 0.42 0.00 0.06 0.01 0.02
-1.4: 1.24 0.47 0.00 0.05 0.02 0.02
-1.2: 1.47 0.57 0.00 0.06 0.02 0.02
-1.0: 1.73 0.69 0.00 0.08 0.02 0.02
-0.8: 1.74 0.68 0.00 0.11 0.03 0.01
-0.6: 1.58 0.61 0.00 0.13 0.04 0.01
-0.4: 1.30 0.49 0.00 0.13 0.06 0.01
-0.2: 1.07 0.39 0.00 0.12 0.09 0.01
0.0: 0.48 0.17 0.00 0.05 0.05 0.00
0.2: 0.02 0.01 0.00 0.00 0.00 0.00
2.0: 0.10 0.02 0.00 0.04 0.00 0.00
2.2: 0.59 0.15 0.00 0.24 0.00 0.00
2.4: 0.63 0.17 0.00 0.26 0.00 0.00
2.6: 0.11 0.03 0.00 0.04 0.00 0.00
4.0: 0.02 0.00 0.00 0.00 0.00 0.01
4.2: 0.29 0.02 0.00 0.00 0.00 0.11
4.4: 0.64 0.05 0.01 0.00 0.00 0.23
4.6: 0.60 0.05 0.01 0.00 0.00 0.22
4.8: 0.50 0.04 0.00 0.00 0.00 0.18
5.0: 0.59 0.05 0.00 0.00 0.00 0.21
5.2: 0.65 0.06 0.00 0.00 0.00 0.24
5.4: 0.64 0.06 0.00 0.00 0.01 0.23
5.6: 0.62 0.07 0.00 0.00 0.00 0.23
5.8: 0.62 0.07 0.00 0.00 0.00 0.23
6.0: 0.50 0.06 0.01 0.00 0.00 0.19

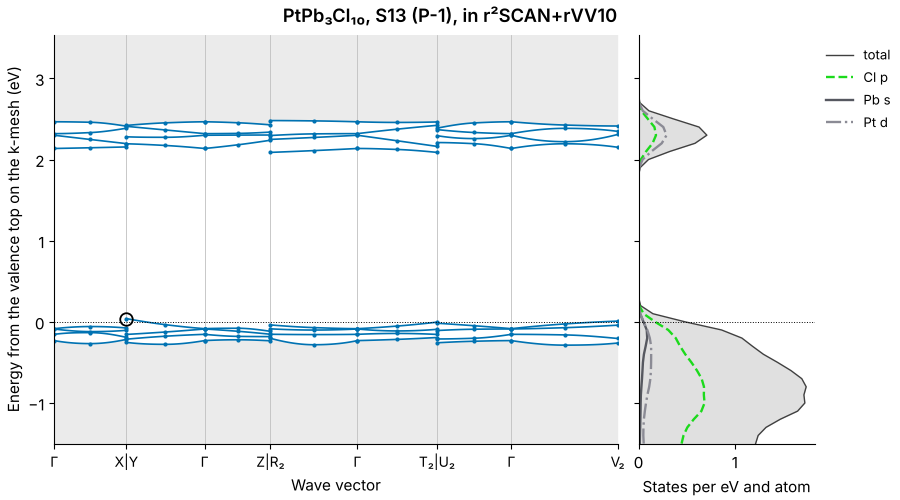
Bands and density of states of S13, in its cell of 28 atoms. The gap is 2.04 eV and indirect. The valence top lies at Y with most weight on Cl p, and the conduction bottom at k = (0.33, 0.33, 0.00) in the calculated cell's axes with most on Pt d. Dots are calculated levels and lines join them in order of energy; only 8 bands round the valence top were kept, and any others lie in the grey areas. A ring marks the valence top.

S157, an ordered state, has 28 atoms in the cell that was calculated.
Relaxed:
P-1; a 8.507, b 9.266, c 9.625, α 84.8, β 78.0, γ 89.1
Pt 1d 0.500 0.000 0.000
Pt 1g 0.000 0.500 0.500
Pb 2i 0.266 0.994 0.432
Pb 2i 0.236 0.502 0.080
Pb 1a 0.000 0.000 0.000
Pb 1h 0.500 0.500 0.500
Cl 2i 0.461 0.117 0.785
Cl 2i 0.835 0.564 0.340
Cl 2i 0.694 0.854 0.878
Cl 2i 0.795 0.347 0.629
Cl 2i 0.456 0.498 0.822
Cl 2i 0.303 0.835 0.988
Cl 2i 0.106 0.312 0.365
Cl 2i 0.050 0.035 0.689
Cl 2i 0.010 0.315 0.009
Cl 2i 0.518 0.192 0.437
Pt has 6 Cl at 2.31–2.33 Å; Pb has 7 or 8 Cl at 2.78–3.41 Å (uncounted ones from 3.35).
By those neighbours, no two Pt share an anion; the Pb polyhedra share corners and edges with one another and form a three-dimensional network. All the bonds between cations and anions together form a three-dimensional network.
Volume 26.40 Å³/atom. Energy +11.8 meV/atom above DFT's lowest, where the learned potential had +14.1 above its own lowest of these.
On the final k-mesh, 3×3×3, the largest force is 0.014 eV/Å.
The gap is 1.65 eV, and the smallest direct one 1.84 eV.
The valence top lies at U_2, and is 61% Cl p, 25% Pb s and 12% Pt d. Its inverse masses along x, y and z are 0.38, 0.17 and 0.86 per electron mass.
The conduction bottom lies at T_2, and is 62% Pt d, 29% Cl p, 5% Cl s and 4% Pb p. Its inverse masses along x, y and z are 1.38, 2.45 and 1.27 per electron mass.
The relaxation and the bands in r²SCAN+rVV10 took 20.97 CPU core-hours.
In our DFT code, on that code's own k-mesh, r²SCAN without rVV10 gives a gap of 1.65 eV and the hybrid with 22.8% exact exchange 3.11 eV. That share is 1/ε∞, with ε∞ = 4.39 from r²SCAN's linear response for S1, since this one's own ε∞ wasn't calculated. Adding the shift gives 3.11 eV.

S2, an ordered state, has 42 atoms in the cell that was calculated.
Its relaxation, from the learned potential's structure, with the volume in Å³/atom, the pressure in GPa, the largest force in eV/Å and the energy in meV/atom above the last step's:
26.387 +1.17 0.280 +2.16
26.918 +0.61 0.268 +1.62
26.803 +0.07 0.018 0.00
Relaxed:
P1; a 6.622, b 11.474, c 15.318, α 99.6, β 95.6, γ 98.5
Pt 0.226 0.044 0.935
Pt 0.228 0.718 0.598
Pt 0.225 0.376 0.269
Pb 0.056 0.260 0.613
Pb 0.725 0.209 0.846
Pb 0.726 0.553 0.687
Pb 0.383 0.835 0.255
Pb 0.737 0.888 0.509
Pb 0.710 0.208 0.354
Pb 0.383 0.496 0.914
Pb 0.741 0.551 0.177
Pb 0.733 0.873 0.026
Cl 0.357 0.029 0.799
Cl 0.460 0.007 0.414
Cl 0.894 0.970 0.862
Cl 0.558 0.792 0.673
Cl 0.980 0.414 0.777
Cl 0.465 0.349 0.758
Cl 0.186 0.910 0.583
Cl 0.784 0.097 0.670
Cl 0.278 0.524 0.614
Cl 0.078 0.397 0.402
Cl 0.368 0.697 0.464
Cl 0.659 0.995 0.197
Cl 0.898 0.645 0.523
Cl 0.553 0.447 0.346
Cl 0.985 0.088 0.453
Cl 0.709 0.329 0.542
Cl 0.181 0.569 0.253
Cl 0.734 0.762 0.326
Cl 0.261 0.183 0.285
Cl 0.095 0.060 0.071
Cl 0.372 0.356 0.137
Cl 0.663 0.662 0.863
Cl 0.896 0.305 0.191
Cl 0.558 0.118 0.007
Cl 0.984 0.749 0.121
Cl 0.461 0.675 0.087
Cl 0.169 0.238 0.924
Cl 0.730 0.430 0.992
Cl 0.273 0.851 0.948
Cl 0.088 0.737 0.733
Pt has 6 Cl at 2.31–2.35 Å; Pb has 6 or 8 Cl at 2.71–3.30 Å.
By those neighbours, no two Pt share an anion; the Pb polyhedra share corners and edges with one another and form a three-dimensional network. All the bonds between cations and anions together form a three-dimensional network.

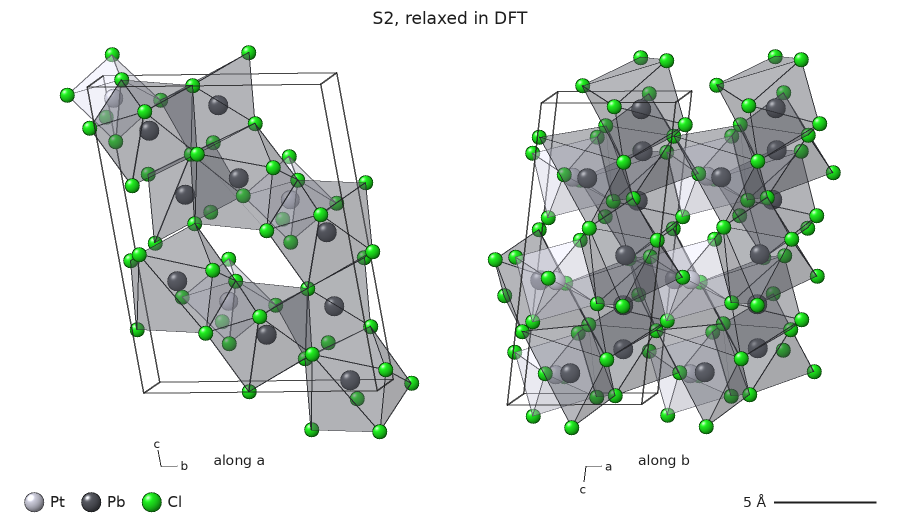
S2, relaxed in DFT, seen along a (left) and along b (right), with its conventional cell outlined. Polyhedra are drawn round Pt and Pb.

Volume 26.80 Å³/atom. Energy +1.3 meV/atom above DFT's lowest, where the learned potential had +1.1 above its own lowest of these.
On the final k-mesh, 4×2×2, the largest force is 0.038 eV/Å.
The gap is 1.93 eV, and the smallest direct one 2.02 eV.
The valence top lies at k = (0.000, 0.000, 0.500) in the calculated cell's axes, and is 52% Cl p, 24% Pt d and 22% Pb s. Its inverse masses along x, y and z are 0.55, 0.46 and 0.65 per electron mass.
The conduction bottom lies at k = (0.500, 0.500, 0.000) in the calculated cell's axes, and is 61% Pt d, 33% Cl p and 4% Cl s. Its inverse masses along x, y and z are 0.59, 0.63 and 0.46 per electron mass.
The relaxation and the bands in r²SCAN+rVV10 took 2490 s on 60 CPU cores (Intel(R) Xeon(R) Processor).
In our DFT code, on that code's own k-mesh, r²SCAN without rVV10 gives a gap of 2.00 eV and the hybrid with 21.2% exact exchange 3.52 eV. That share is 1/ε∞, with ε∞ = 4.71 from r²SCAN's linear response for S7, since this one's own ε∞ wasn't calculated. Adding the shift gives 3.46 eV.
The density of states per eV and atom, smeared by 0.1 eV, against the energy in eV from the valence top. An orbital's share counts only what lies in the atoms' spheres. Energies with no states are left out. Columns: total, Cl p, Pt s, Pt d, Pb s, Pb p.
-7.4: 0.07 0.00 0.00 0.00 0.04 0.00
-7.2: 0.54 0.03 0.01 0.00 0.28 0.00
-7.0: 0.62 0.04 0.01 0.01 0.33 0.00
-6.8: 0.42 0.02 0.01 0.00 0.22 0.00
-6.6: 0.23 0.01 0.01 0.00 0.12 0.00
-6.4: 0.20 0.01 0.01 0.00 0.11 0.00
-6.2: 0.06 0.00 0.00 0.00 0.03 0.00
-5.6: 0.03 0.01 0.00 0.01 0.00 0.00
-5.4: 0.66 0.13 0.07 0.24 0.01 0.00
-5.2: 1.06 0.23 0.27 0.32 0.02 0.00
-5.0: 0.38 0.09 0.19 0.06 0.01 0.00
-4.8: 0.12 0.02 0.01 0.04 0.00 0.00
-4.6: 0.60 0.10 0.01 0.24 0.01 0.01
-4.4: 1.01 0.15 0.01 0.43 0.02 0.01
-4.2: 0.40 0.06 0.00 0.18 0.01 0.00
-4.0: 0.03 0.01 0.00 0.01 0.00 0.00
-3.8: 0.17 0.05 0.00 0.00 0.00 0.01
-3.6: 0.62 0.20 0.00 0.01 0.00 0.01
-3.4: 0.82 0.26 0.00 0.02 0.00 0.02
-3.2: 0.73 0.24 0.00 0.01 0.00 0.02
-3.0: 0.53 0.17 0.00 0.01 0.00 0.02
-2.8: 0.63 0.20 0.00 0.02 0.00 0.03
-2.6: 0.79 0.25 0.00 0.03 0.01 0.04
-2.4: 0.84 0.27 0.00 0.03 0.01 0.04
-2.2: 1.00 0.34 0.00 0.04 0.01 0.04
-2.0: 1.20 0.42 0.00 0.04 0.01 0.03
-1.8: 1.34 0.49 0.00 0.05 0.01 0.02
-1.6: 1.42 0.54 0.00 0.05 0.01 0.02
-1.4: 1.52 0.59 0.00 0.06 0.02 0.01
-1.2: 1.60 0.64 0.00 0.06 0.02 0.01
-1.0: 1.44 0.58 0.00 0.07 0.03 0.01
-0.8: 1.44 0.57 0.00 0.08 0.05 0.01
-0.6: 1.41 0.53 0.00 0.13 0.07 0.01
-0.4: 1.00 0.34 0.00 0.16 0.07 0.01
-0.2: 0.60 0.20 0.00 0.11 0.06 0.00
0.0: 0.17 0.05 0.00 0.03 0.02 0.00
0.2: 0.01 0.00 0.00 0.00 0.00 0.00
1.8: 0.03 0.01 0.00 0.01 0.00 0.00
2.0: 0.40 0.09 0.00 0.16 0.00 0.00
2.2: 0.70 0.17 0.00 0.28 0.00 0.01
2.4: 0.29 0.07 0.00 0.12 0.00 0.00
2.6: 0.01 0.00 0.00 0.01 0.00 0.00
3.6: 0.02 0.00 0.00 0.00 0.00 0.01
3.8: 0.10 0.00 0.00 0.00 0.00 0.04
4.0: 0.22 0.01 0.00 0.00 0.00 0.08
4.2: 0.31 0.02 0.00 0.00 0.00 0.11
4.4: 0.49 0.03 0.00 0.00 0.00 0.17
4.6: 0.52 0.04 0.00 0.00 0.00 0.18
4.8: 0.56 0.05 0.01 0.00 0.00 0.20
5.0: 0.66 0.06 0.01 0.00 0.00 0.24
5.2: 0.68 0.07 0.01 0.00 0.00 0.25
5.4: 0.64 0.07 0.01 0.00 0.00 0.24
5.6: 0.71 0.08 0.01 0.00 0.00 0.27
5.8: 0.57 0.07 0.01 0.00 0.00 0.22
6.0: 0.45 0.06 0.01 0.00 0.00 0.17
6.2: 0.31 0.04 0.01 0.00 0.00 0.12
6.4: 0.16 0.02 0.00 0.00 0.00 0.06
6.6: 0.03 0.00 0.00 0.00 0.00 0.01
7.0: 0.02 0.00 0.03 0.00 0.00 0.00
7.2: 0.27 0.03 0.41 0.00 0.00 0.01
7.4: 0.37 0.04 0.55 0.00 0.00 0.01
7.6: 0.05 0.01 0.08 0.00 0.00 0.00
8.0: 0.02 0.00 0.00 0.00 0.00 0.00
8.2: 0.14 0.01 0.00 0.00 0.00 0.01
8.4: 0.36 0.01 0.01 0.00 0.00 0.01
8.6: 0.46 0.02 0.01 0.00 0.00 0.02
8.8: 0.48 0.02 0.01 0.00 0.00 0.02
9.0: 0.60 0.03 0.02 0.00 0.00 0.02

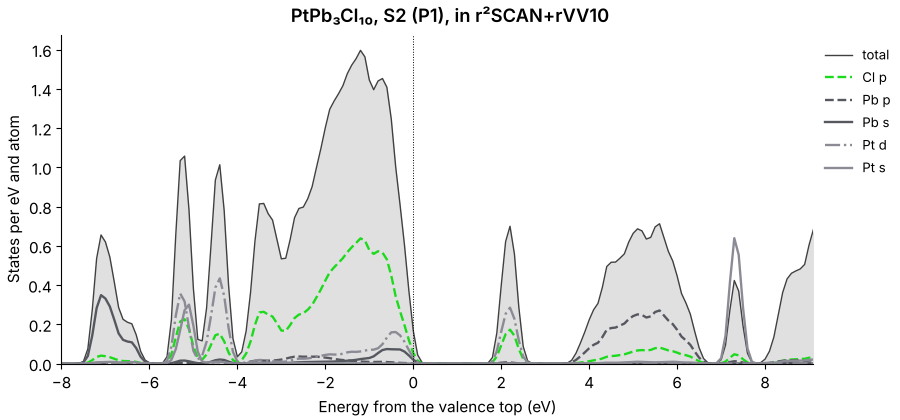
Density of states of S2, smeared by 0.1 eV. The gap on the k-mesh is 1.93 eV. The valence top has most weight on Cl p, and the conduction bottom on Pt d. No bands along a path were calculated for this cell of 42 atoms. The projection on Pt s passes the total in places, and is unreliable there.

S20, an ordered state, has 28 atoms in the cell that was calculated.
Relaxed:
P21/m; a 6.938, b 11.224, c 9.872, α 90.0, β 100.7, γ 90.0
Pt 2e 0.843 0.250 0.903
Pb 2e 0.314 0.250 0.716
Pb 4f 0.267 0.061 0.315
Cl 2e 0.080 0.250 0.448
Cl 4f 0.928 0.897 0.120
Cl 4f 0.387 0.897 0.075
Cl 4f 0.673 0.510 0.395
Cl 2e 0.946 0.250 0.138
Cl 2e 0.730 0.250 0.661
Cl 2e 0.523 0.750 0.746
Pt has 6 Cl at 2.30–2.37 Å; Pb has 5 or 8 Cl at 2.70–3.23 Å (uncounted ones from 3.31).
By those neighbours, no two Pt share an anion; the Pb polyhedra share edges with one another and form chains. All the bonds between cations and anions together form sheets.
Volume 26.98 Å³/atom. Energy +4.8 meV/atom above DFT's lowest, where the learned potential had +6.4 above its own lowest of these.
On the final k-mesh, 4×3×2, the largest force is 0.029 eV/Å.
The gap is 1.89 eV, and the smallest direct one 1.99 eV.
The valence top lies at B, and is 56% Cl p, 24% Pb s and 18% Pt d. Its inverse masses along x, y and z are 0.28, 0.53 and 0.67 per electron mass.
The conduction bottom lies at Y_2, and is 64% Pt d, 32% Cl p and 4% Cl s. Its inverse masses along x, y and z are 1.18, 0.66 and 0.06 per electron mass.
The relaxation and the bands in r²SCAN+rVV10 took 21.78 CPU core-hours.
In our DFT code, on that code's own k-mesh, r²SCAN without rVV10 gives a gap of 1.99 eV and the hybrid with 22.8% exact exchange 3.56 eV. That share is 1/ε∞, with ε∞ = 4.39 from r²SCAN's linear response for S1, since this one's own ε∞ wasn't calculated. Adding the shift gives 3.46 eV.

S252, an ordered state, has 56 atoms in the cell that was calculated.
Relaxed:
P1; a 11.413, b 12.296, c 12.635, α 96.3, β 107.4, γ 113.8
Pt 0.455 0.358 0.614
Pt 0.967 0.597 0.341
Pt 0.483 0.864 0.116
Pt 0.944 0.098 0.855
Pb 0.436 0.117 0.353
Pb 0.019 0.364 0.138
Pb 0.875 0.453 0.700
Pb 0.358 0.201 0.945
Pb 0.533 0.012 0.777
Pb 0.742 0.016 0.511
Pb 0.409 0.584 0.838
Pb 0.984 0.840 0.586
Pb 0.905 0.967 0.192
Pb 0.372 0.675 0.452
Pb 0.567 0.518 0.257
Pb 0.038 0.751 0.008
Cl 0.926 0.490 0.932
Cl 0.477 0.964 0.531
Cl 0.590 0.272 0.708
Cl 0.039 0.100 0.717
Cl 0.835 0.095 0.984
Cl 0.317 0.443 0.524
Cl 0.269 0.985 0.735
Cl 0.800 0.753 0.991
Cl 0.418 0.258 0.189
Cl 0.986 0.714 0.765
Cl 0.150 0.946 0.238
Cl 0.598 0.200 0.972
Cl 0.075 0.016 0.962
Cl 0.789 0.425 0.198
Cl 0.297 0.164 0.489
Cl 0.571 0.397 0.490
Cl 0.332 0.318 0.735
Cl 0.612 0.550 0.742
Cl 0.146 0.771 0.486
Cl 0.816 0.183 0.748
Cl 0.951 0.003 0.435
Cl 0.494 0.462 0.021
Cl 0.613 0.762 0.176
Cl 0.094 0.644 0.224
Cl 0.848 0.555 0.464
Cl 0.350 0.965 0.059
Cl 0.312 0.509 0.235
Cl 0.751 0.230 0.474
Cl 0.414 0.740 0.685
Cl 0.082 0.217 0.260
Cl 0.125 0.468 0.725
Cl 0.642 0.727 0.474
Cl 0.070 0.474 0.400
Cl 0.768 0.906 0.745
Cl 0.287 0.675 0.019
Cl 0.531 0.860 0.951
Cl 0.445 0.868 0.286
Cl 0.683 0.052 0.210
Cl 0.123 0.295 0.963
Cl 0.857 0.714 0.281
Pt has 6 Cl at 2.31–2.35 Å; Pb has 5 to 8 Cl at 2.66–3.35 Å (uncounted ones from 3.20).
By those neighbours, no two Pt share an anion; the Pb polyhedra share corners and edges with one another and form a three-dimensional network. All the bonds between cations and anions together form a three-dimensional network.
Volume 26.68 Å³/atom. Energy +17.1 meV/atom above DFT's lowest, where the learned potential had +17.7 above its own lowest of these.
On the final k-mesh, 3×2×2, the largest force is 0.035 eV/Å.
The gap is 1.66 eV, and the smallest direct one 1.68 eV.
The valence top lies at k = (0.333, 0.000, 0.500) in the calculated cell's axes, and is 62% Cl p, 23% Pb s and 13% Pt d. Its inverse masses along x, y and z are 0.10, 0.27 and 0.27 per electron mass.
The conduction bottom lies at k = (0.000, 0.500, 0.500) in the calculated cell's axes, and is 62% Pt d, 27% Cl p, 5% Cl s and 5% Pb p. Its inverse masses along x, y and z are 1.92, 1.56 and 1.30 per electron mass.
The relaxation and the bands in r²SCAN+rVV10 took 139.85 CPU core-hours.
In our DFT code, on that code's own k-mesh, r²SCAN without rVV10 gives a gap of 1.65 eV and the hybrid with 22.8% exact exchange 3.13 eV. That share is 1/ε∞, with ε∞ = 4.39 from r²SCAN's linear response for S1, since this one's own ε∞ wasn't calculated. Adding the shift gives 3.14 eV.

S3, an ordered state, has 28 atoms in the cell that was calculated.
Its relaxation, from the learned potential's structure, with the volume in Å³/atom, the pressure in GPa, the largest force in eV/Å and the energy in meV/atom above the last step's:
27.083 +1.17 0.297 +2.27
27.628 +0.75 0.289 +2.00
27.445 +0.07 0.017 0.00
Relaxed:
P-1; a 6.498, b 9.065, c 13.687, α 105.7, β 96.4, γ 92.9
Pt 1b 0.000 0.000 0.500
Pt 1c 0.000 0.500 0.000
Pb 2i 0.488 0.760 0.599
Pb 2i 0.011 0.619 0.285
Pb 2i 0.526 0.220 0.081
Cl 2i 0.691 0.892 0.787
Cl 2i 0.721 0.083 0.588
Cl 2i 0.748 0.977 0.071
Cl 2i 0.213 0.051 0.657
Cl 2i 0.918 0.749 0.505
Cl 2i 0.786 0.356 0.296
Cl 2i 0.720 0.584 0.088
Cl 2i 0.662 0.483 0.611
Cl 2i 0.915 0.644 0.887
Cl 2i 0.788 0.291 0.890
Pt has 6 Cl at 2.32–2.34 Å; Pb has 5 to 7 Cl at 2.68–3.22 Å (uncounted ones from 3.27).
By those neighbours, no two Pt share an anion; the Pb polyhedra share corners and edges with one another and form sheets. All the bonds between cations and anions together form a three-dimensional network.

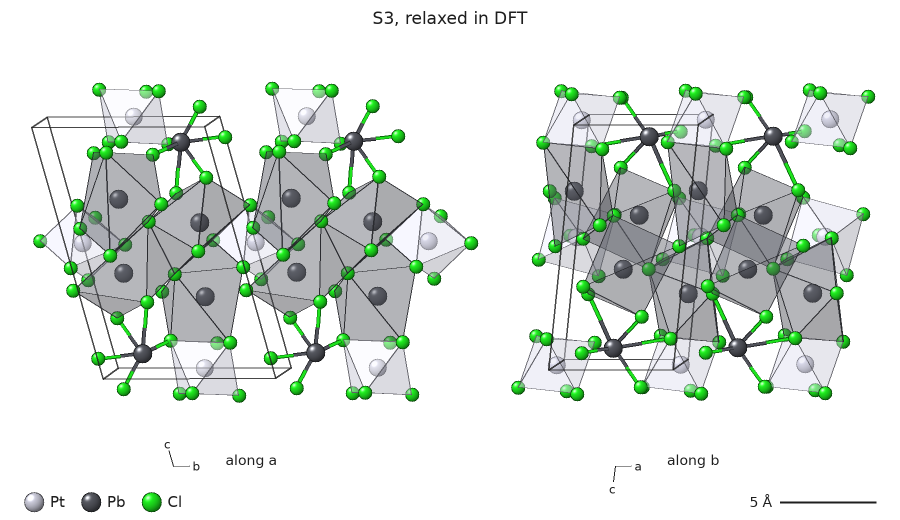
S3, relaxed in DFT, seen along a (left) and along b (right), with its conventional cell outlined. Polyhedra are drawn round Pt and Pb where four to nine neighbours enclose it.

Volume 27.45 Å³/atom. Energy +3.3 meV/atom above DFT's lowest, where the learned potential had +1.4 above its own lowest of these.
On the final k-mesh, 4×3×2, the largest force is 0.016 eV/Å.
The gap is 1.79 eV, and the smallest direct one 1.85 eV.
The valence top lies at U_2, and is 64% Cl p, 25% Pb s, 6% Pt d and 4% Pb p. Its inverse masses along x, y and z are 0.18, 0.53 and 0.08 per electron mass.
The conduction bottom lies at R_2, and is 62% Pt d and 35% Cl p. Its inverse masses along x, y and z are 0.49, 0.24 and 0.30 per electron mass.
The relaxation and the bands in r²SCAN+rVV10 took 22.7 CPU core-hours.
In our DFT code, on that code's own k-mesh, r²SCAN without rVV10 gives a gap of 1.83 eV and the hybrid with 23.8% exact exchange 3.45 eV. That share is 1/ε∞, with ε∞ = 4.20 from r²SCAN's linear response for this state. Adding the shift gives 3.41 eV.
The bands nearest the valence top, in eV from it:
Γ: -0.38 -0.36 -0.19 -0.06 1.88 2.07 2.20 2.31
X: -0.37 -0.32 -0.25 0.01 1.89 2.09 2.17 2.24
Y: -0.40 -0.36 -0.29 -0.15 1.84 1.93 2.10 2.30
Z: -0.34 -0.34 -0.24 -0.05 1.88 2.08 2.19 2.31
R_2: -0.42 -0.26 -0.09 -0.08 1.81 1.96 2.10 2.23
T_2: -0.40 -0.38 -0.34 -0.17 1.87 1.96 2.04 2.30
U_2: -0.40 -0.36 -0.33 0.02 1.88 2.07 2.19 2.26
V_2: -0.31 -0.29 -0.15 -0.11 1.84 1.99 2.06 2.21
0.5 of the way from Γ to X: -0.37 -0.28 -0.26 -0.04 1.88 2.08 2.20 2.26
0.5 of the way from Y to Γ: -0.42 -0.36 -0.23 -0.12 1.89 1.96 2.15 2.30
0.5 of the way from Γ to Z: -0.38 -0.34 -0.21 -0.05 1.88 2.07 2.19 2.31
0.5 of the way from R_2 to Γ: -0.40 -0.31 -0.21 -0.06 1.89 1.98 2.16 2.25
0.5 of the way from Γ to T_2: -0.37 -0.33 -0.29 -0.12 1.90 1.98 2.13 2.30
0.5 of the way from U_2 to Γ: -0.41 -0.33 -0.24 -0.02 1.88 2.07 2.20 2.27
0.5 of the way from Γ to V_2: -0.39 -0.29 -0.26 -0.09 1.89 1.99 2.15 2.25
The density of states per eV and atom, smeared by 0.1 eV, against the energy in eV from the valence top. An orbital's share counts only what lies in the atoms' spheres. Energies with no states are left out. Columns: total, Cl p, Pt s, Pt d, Pb s, Pb p.
-7.6: 0.02 0.00 0.00 0.00 0.01 0.00
-7.4: 0.18 0.01 0.00 0.00 0.09 0.00
-7.2: 0.37 0.02 0.00 0.00 0.19 0.00
-7.0: 0.32 0.02 0.00 0.00 0.17 0.00
-6.8: 0.36 0.02 0.00 0.00 0.19 0.00
-6.6: 0.26 0.02 0.00 0.00 0.14 0.00
-6.4: 0.24 0.01 0.01 0.00 0.13 0.00
-6.2: 0.30 0.02 0.01 0.00 0.16 0.00
-6.0: 0.09 0.01 0.01 0.00 0.05 0.00
-5.8: 0.04 0.01 0.00 0.01 0.00 0.00
-5.6: 0.50 0.10 0.07 0.18 0.01 0.00
-5.4: 0.77 0.16 0.19 0.24 0.01 0.00
-5.2: 0.66 0.14 0.22 0.18 0.01 0.00
-5.0: 0.41 0.08 0.08 0.13 0.01 0.00
-4.8: 0.50 0.08 0.01 0.20 0.01 0.01
-4.6: 0.82 0.12 0.01 0.35 0.02 0.01
-4.4: 0.48 0.07 0.00 0.21 0.01 0.00
-4.2: 0.11 0.01 0.00 0.05 0.01 0.00
-4.0: 0.06 0.02 0.00 0.00 0.00 0.00
-3.8: 0.36 0.12 0.00 0.01 0.00 0.01
-3.6: 0.69 0.23 0.00 0.01 0.01 0.01
-3.4: 0.68 0.23 0.00 0.01 0.00 0.01
-3.2: 0.36 0.12 0.00 0.00 0.00 0.00
-3.0: 0.35 0.11 0.00 0.01 0.00 0.02
-2.8: 0.70 0.21 0.00 0.03 0.01 0.04
-2.6: 0.75 0.23 0.00 0.04 0.01 0.03
-2.4: 0.88 0.29 0.00 0.03 0.01 0.03
-2.2: 1.00 0.34 0.00 0.04 0.01 0.03
-2.0: 1.10 0.39 0.00 0.04 0.01 0.03
-1.8: 1.32 0.48 0.00 0.06 0.01 0.03
-1.6: 1.41 0.53 0.00 0.06 0.01 0.02
-1.4: 1.57 0.61 0.00 0.06 0.01 0.02
-1.2: 1.75 0.68 0.00 0.09 0.02 0.02
-1.0: 1.64 0.63 0.00 0.11 0.02 0.01
-0.8: 1.50 0.57 0.00 0.14 0.03 0.01
-0.6: 1.22 0.45 0.00 0.12 0.05 0.01
-0.4: 1.08 0.39 0.00 0.08 0.10 0.01
-0.2: 0.60 0.21 0.00 0.05 0.08 0.01
0.0: 0.24 0.08 0.00 0.01 0.04 0.01
0.2: 0.01 0.00 0.00 0.00 0.00 0.00
1.6: 0.01 0.00 0.00 0.00 0.00 0.00
1.8: 0.26 0.07 0.00 0.11 0.00 0.00
2.0: 0.52 0.13 0.00 0.22 0.00 0.00
2.2: 0.52 0.14 0.00 0.21 0.00 0.00
2.4: 0.12 0.03 0.00 0.05 0.00 0.00
3.8: 0.01 0.00 0.00 0.00 0.00 0.00
4.0: 0.15 0.01 0.00 0.00 0.00 0.06
4.2: 0.29 0.02 0.00 0.00 0.00 0.11
4.4: 0.53 0.03 0.00 0.00 0.00 0.20
4.6: 0.51 0.04 0.00 0.00 0.00 0.19
4.8: 0.43 0.03 0.00 0.00 0.00 0.16
5.0: 0.49 0.04 0.00 0.00 0.00 0.18
5.2: 0.57 0.05 0.00 0.00 0.00 0.20
5.4: 0.66 0.06 0.00 0.00 0.00 0.23
5.6: 0.47 0.05 0.00 0.00 0.01 0.17
5.8: 0.57 0.07 0.00 0.00 0.01 0.20
6.0: 0.62 0.08 0.01 0.00 0.01 0.22

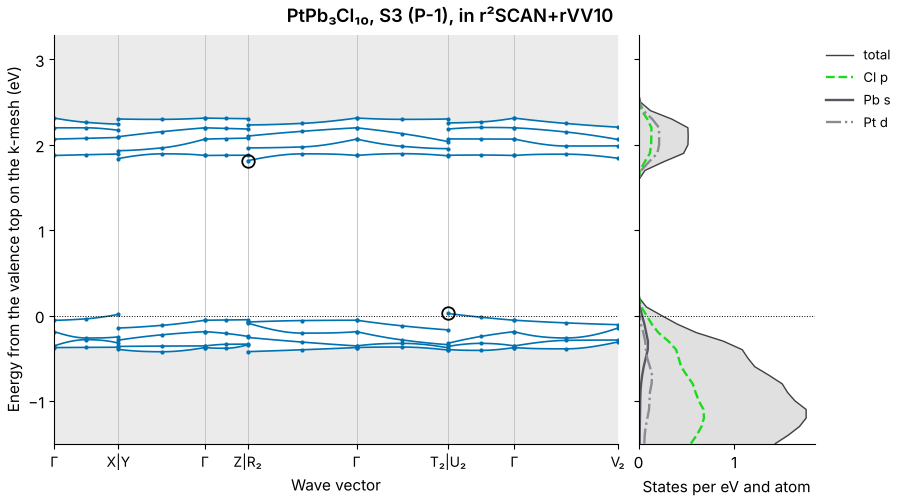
Bands and density of states of S3, in its cell of 28 atoms. The gap is 1.79 eV and indirect. The valence top lies at U₂ with most weight on Cl p, and the conduction bottom at R₂ with most on Pt d. Dots are calculated levels and lines join them in order of energy; only 8 bands round the valence top were kept, and any others lie in the grey areas. Rings mark the band edges.

S35, an ordered state, has 56 atoms in the cell that was calculated.
Relaxed:
P-1; a 9.235, b 11.441, c 14.936, α 75.4, β 75.4, γ 86.0
Pt 1c 0.000 0.500 0.000
Pt 2i 0.263 0.250 0.489
Pt 1d 0.500 0.000 0.000
Pb 2i 0.130 0.348 0.749
Pb 2i 0.382 0.152 0.235
Pb 2i 0.197 0.869 0.600
Pb 2i 0.445 0.631 0.102
Pb 2i 0.286 0.629 0.419
Pb 2i 0.035 0.877 0.904
Cl 2i 0.871 0.363 0.959
Cl 2i 0.486 0.932 0.163
Cl 2i 0.743 0.653 0.668
Cl 2i 0.734 0.845 0.354
Cl 2i 0.785 0.545 0.106
Cl 2i 0.924 0.880 0.503
Cl 2i 0.058 0.350 0.124
Cl 2i 0.336 0.158 0.030
Cl 2i 0.551 0.619 0.520
Cl 2i 0.701 0.122 0.980
Cl 2i 0.083 0.383 0.545
Cl 2i 0.443 0.118 0.432
Cl 2i 0.161 0.629 0.627
Cl 2i 0.314 0.867 0.399
Cl 2i 0.453 0.384 0.103
Cl 2i 0.929 0.927 0.738
Cl 2i 0.101 0.126 0.881
Cl 2i 0.185 0.670 0.247
Cl 2i 0.550 0.627 0.270
Cl 2i 0.297 0.831 0.778
Pt has 6 Cl at 2.31–2.33 Å; Pb has 6 to 8 Cl at 2.68–3.32 Å (uncounted ones from 3.32).
By those neighbours, no two Pt share an anion; the Pb polyhedra share corners and edges with one another and form a three-dimensional network. All the bonds between cations and anions together form a three-dimensional network.
Volume 26.39 Å³/atom. Energy +7.4 meV/atom above DFT's lowest, where the learned potential had +7.7 above its own lowest of these.
On the final k-mesh, 3×2×2, the largest force is 0.041 eV/Å.
The gap is 1.73 eV, and the smallest direct one 1.77 eV.
The valence top lies at k = (0.333, 0.500, 0.000) in the calculated cell's axes, and is 65% Cl p, 27% Pb s and 6% Pt d. Its inverse masses along x, y and z are 0.19, 0.10 and 0.38 per electron mass.
The conduction bottom lies at k = (0.000, 0.000, 0.000) in the calculated cell's axes, and is 62% Pt d, 27% Cl p, 5% Pb p and 5% Cl s. Its inverse masses along x, y and z are 2.37, 1.79 and 0.59 per electron mass.
The relaxation and the bands in r²SCAN+rVV10 took 49.63 CPU core-hours.
In our DFT code, on that code's own k-mesh, r²SCAN without rVV10 gives a gap of 1.72 eV and the hybrid with 22.8% exact exchange 3.18 eV. That share is 1/ε∞, with ε∞ = 4.39 from r²SCAN's linear response for S1, since this one's own ε∞ wasn't calculated. Adding the shift gives 3.19 eV.

S39, an ordered state, has 56 atoms in the cell that was calculated.
Relaxed:
P-1; a 9.200, b 11.543, c 14.945, α 72.8, β 75.1, γ 85.4
Pt 2i 0.868 0.119 0.761
Pt 2i 0.378 0.627 0.741
Pb 1b 0.000 0.000 0.500
Pb 2i 0.244 0.733 0.996
Pb 2i 0.075 0.494 0.350
Pb 2i 0.327 0.246 0.852
Pb 2i 0.159 0.265 0.161
Pb 1h 0.500 0.500 0.500
Pb 2i 0.577 0.997 0.338
Cl 2i 0.744 0.989 0.713
Cl 2i 0.368 0.547 0.905
Cl 2i 0.613 0.296 0.423
Cl 2i 0.648 0.155 0.869
Cl 2i 0.823 0.497 0.240
Cl 2i 0.922 0.956 0.884
Cl 2i 0.212 0.781 0.775
Cl 2i 0.420 0.252 0.281
Cl 2i 0.914 0.916 0.347
Cl 2i 0.026 0.247 0.383
Cl 2i 0.230 0.510 0.139
Cl 2i 0.311 0.006 0.868
Cl 2i 0.817 0.556 0.480
Cl 2i 0.054 0.333 0.995
Cl 2i 0.421 0.238 0.031
Cl 2i 0.995 0.248 0.808
Cl 2i 0.187 0.722 0.364
Cl 2i 0.544 0.473 0.708
Cl 2i 0.579 0.751 0.348
Cl 2i 0.319 0.007 0.495
Pt has 6 Cl at 2.32–2.33 Å; Pb has 6 to 8 Cl at 2.72–3.42 Å (uncounted ones from 3.27).
By those neighbours, no two Pt share an anion; the Pb polyhedra share corners and edges with one another and form a three-dimensional network. All the bonds between cations and anions together form a three-dimensional network.
Volume 26.16 Å³/atom. Energy +6.6 meV/atom above DFT's lowest, where the learned potential had +8.2 above its own lowest of these.
On the final k-mesh, 3×2×2, the largest force is 0.048 eV/Å.
The gap is 1.67 eV, and the smallest direct one 1.69 eV.
The valence top lies at k = (0.333, 0.500, 0.000) in the calculated cell's axes, and is 60% Cl p, 32% Pb s and 6% Pt d. Its inverse masses along x, y and z are 0.02, 0.22 and 0.05 per electron mass.
The conduction bottom lies at k = (0.000, 0.000, 0.000) in the calculated cell's axes, and is 61% Pt d, 28% Cl p, 5% Pb p and 5% Cl s. Its inverse masses along x, y and z are 2.18, 1.57 and 0.57 per electron mass.
The relaxation and the bands in r²SCAN+rVV10 took 53.22 CPU core-hours.
In our DFT code, on that code's own k-mesh, r²SCAN without rVV10 gives a gap of 1.66 eV and the hybrid with 22.8% exact exchange 3.06 eV. That share is 1/ε∞, with ε∞ = 4.39 from r²SCAN's linear response for S1, since this one's own ε∞ wasn't calculated. Adding the shift gives 3.07 eV.

S4, an ordered state, has 42 atoms in the cell that was calculated.
Its relaxation, from the learned potential's structure, with the volume in Å³/atom, the pressure in GPa, the largest force in eV/Å and the energy in meV/atom above the last step's:
26.395 +1.19 0.279 +2.24
26.926 +0.66 0.271 +1.67
26.847 +0.05 0.025 0.00
Relaxed:
P1; a 6.598, b 11.497, c 15.378, α 99.8, β 100.5, γ 92.1
Pt 0.232 0.044 0.935
Pt 0.220 0.717 0.599
Pt 0.229 0.377 0.269
Pb 0.056 0.214 0.636
Pb 0.731 0.217 0.856
Pb 0.724 0.543 0.679
Pb 0.386 0.878 0.234
Pb 0.710 0.891 0.513
Pb 0.739 0.205 0.350
Pb 0.386 0.537 0.894
Pb 0.732 0.552 0.186
Pb 0.744 0.862 0.023
Cl 0.283 0.126 0.811
Cl 0.459 0.032 0.400
Cl 0.900 0.968 0.862
Cl 0.551 0.794 0.672
Cl 0.983 0.383 0.793
Cl 0.466 0.378 0.743
Cl 0.076 0.887 0.658
Cl 0.706 0.097 0.657
Cl 0.361 0.544 0.541
Cl 0.187 0.287 0.390
Cl 0.260 0.803 0.477
Cl 0.742 0.996 0.212
Cl 0.888 0.641 0.526
Cl 0.560 0.451 0.343
Cl 0.985 0.060 0.468
Cl 0.787 0.346 0.548
Cl 0.083 0.546 0.329
Cl 0.653 0.744 0.321
Cl 0.375 0.208 0.208
Cl 0.182 0.963 0.058
Cl 0.270 0.468 0.148
Cl 0.737 0.661 0.877
Cl 0.899 0.299 0.194
Cl 0.565 0.118 0.008
Cl 0.984 0.726 0.138
Cl 0.461 0.703 0.072
Cl 0.097 0.220 0.992
Cl 0.661 0.413 0.987
Cl 0.370 0.870 0.879
Cl 0.171 0.631 0.722
Pt has 6 Cl at 2.31–2.34 Å; Pb has 5 to 8 Cl at 2.71–3.25 Å (uncounted ones from 3.25).
By those neighbours, no two Pt share an anion; the Pb polyhedra share corners and edges with one another and form a three-dimensional network. All the bonds between cations and anions together form a three-dimensional network.

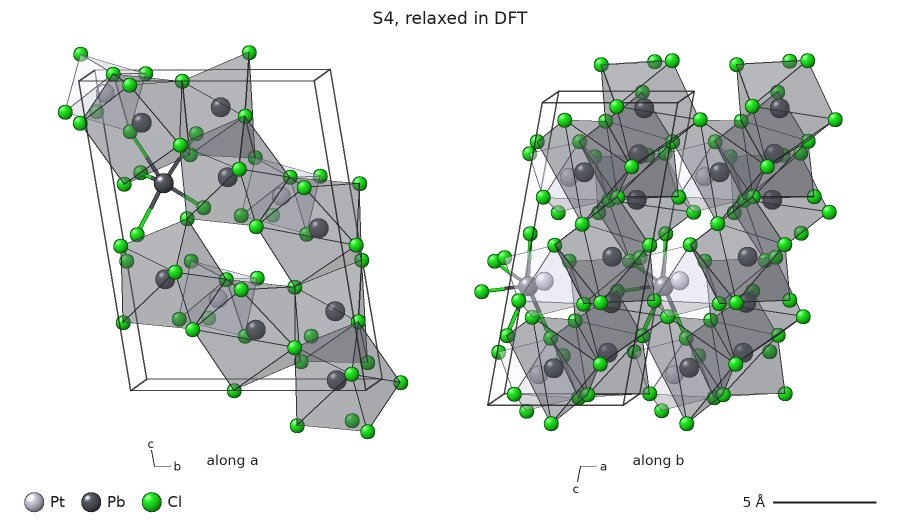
S4, relaxed in DFT, seen along a (left) and along b (right), with its conventional cell outlined. Polyhedra are drawn round Pt and Pb where four to nine neighbours enclose it.

Volume 26.85 Å³/atom. Energy +1.6 meV/atom above DFT's lowest, where the learned potential had +1.6 above its own lowest of these.
On the final k-mesh, 4×2×2, the largest force is 0.025 eV/Å.
The gap is 1.88 eV, and the smallest direct one 1.93 eV.
The valence top lies at k = (0.000, 0.000, 0.500) in the calculated cell's axes, and is 52% Cl p, 24% Pt d and 22% Pb s. Its inverse masses along x, y and z are 0.53, 0.16 and 0.94 per electron mass.
The conduction bottom lies at k = (0.500, 0.500, 0.000) in the calculated cell's axes, and is 60% Pt d, 33% Cl p and 3% Cl s. Its inverse masses along x, y and z are 0.39, 0.38 and 0.44 per electron mass.
The relaxation and the bands in r²SCAN+rVV10 took 3106 s on 60 CPU cores (Intel(R) Xeon(R) Processor).
In our DFT code, on that code's own k-mesh, r²SCAN without rVV10 gives a gap of 1.93 eV and the hybrid with 21.2% exact exchange 3.44 eV. That share is 1/ε∞, with ε∞ = 4.71 from r²SCAN's linear response for S7, since this one's own ε∞ wasn't calculated. Adding the shift gives 3.39 eV.
The density of states per eV and atom, smeared by 0.1 eV, against the energy in eV from the valence top. An orbital's share counts only what lies in the atoms' spheres. Energies with no states are left out. Columns: total, Cl p, Pt s, Pt d, Pb s, Pb p.
-7.4: 0.08 0.01 0.00 0.00 0.04 0.00
-7.2: 0.53 0.03 0.01 0.00 0.28 0.00
-7.0: 0.62 0.04 0.01 0.01 0.33 0.00
-6.8: 0.42 0.03 0.01 0.00 0.23 0.00
-6.6: 0.23 0.01 0.01 0.00 0.12 0.00
-6.4: 0.20 0.01 0.01 0.00 0.11 0.00
-6.2: 0.06 0.00 0.00 0.00 0.03 0.00
-5.6: 0.14 0.03 0.02 0.05 0.01 0.00
-5.4: 0.57 0.12 0.08 0.20 0.01 0.00
-5.2: 0.87 0.19 0.22 0.26 0.01 0.00
-5.0: 0.52 0.12 0.20 0.12 0.01 0.00
-4.8: 0.18 0.03 0.03 0.06 0.00 0.00
-4.6: 0.62 0.10 0.01 0.25 0.01 0.00
-4.4: 0.84 0.13 0.01 0.36 0.02 0.01
-4.2: 0.47 0.07 0.00 0.21 0.01 0.00
-4.0: 0.09 0.02 0.00 0.03 0.00 0.00
-3.8: 0.26 0.08 0.00 0.00 0.00 0.01
-3.6: 0.55 0.18 0.00 0.01 0.00 0.01
-3.4: 0.70 0.22 0.00 0.01 0.00 0.01
-3.2: 0.74 0.24 0.00 0.01 0.00 0.02
-3.0: 0.57 0.18 0.00 0.01 0.00 0.02
-2.8: 0.62 0.19 0.00 0.02 0.00 0.03
-2.6: 0.80 0.25 0.00 0.02 0.01 0.04
-2.4: 0.87 0.28 0.00 0.03 0.01 0.04
-2.2: 1.00 0.34 0.00 0.03 0.01 0.04
-2.0: 1.16 0.41 0.00 0.04 0.01 0.03
-1.8: 1.35 0.49 0.00 0.05 0.01 0.02
-1.6: 1.44 0.55 0.00 0.05 0.01 0.02
-1.4: 1.56 0.61 0.00 0.06 0.02 0.01
-1.2: 1.53 0.61 0.00 0.06 0.02 0.01
-1.0: 1.47 0.59 0.00 0.07 0.03 0.01
-0.8: 1.42 0.57 0.00 0.08 0.05 0.01
-0.6: 1.39 0.52 0.00 0.13 0.07 0.01
-0.4: 1.03 0.36 0.00 0.15 0.08 0.01
-0.2: 0.61 0.20 0.00 0.12 0.06 0.00
0.0: 0.19 0.06 0.00 0.04 0.02 0.00
0.2: 0.01 0.00 0.00 0.00 0.00 0.00
1.8: 0.10 0.02 0.00 0.04 0.00 0.00
2.0: 0.37 0.09 0.00 0.15 0.00 0.00
2.2: 0.50 0.13 0.00 0.21 0.00 0.00
2.4: 0.41 0.10 0.00 0.17 0.00 0.00
2.6: 0.05 0.01 0.00 0.02 0.00 0.00
3.6: 0.02 0.00 0.00 0.00 0.00 0.01
3.8: 0.11 0.01 0.00 0.00 0.00 0.04
4.0: 0.23 0.01 0.00 0.00 0.00 0.08
4.2: 0.29 0.02 0.00 0.00 0.00 0.10
4.4: 0.49 0.03 0.00 0.00 0.00 0.17
4.6: 0.49 0.04 0.00 0.00 0.00 0.17
4.8: 0.63 0.05 0.01 0.00 0.00 0.23
5.0: 0.67 0.06 0.01 0.00 0.00 0.25
5.2: 0.66 0.07 0.01 0.00 0.00 0.24
5.4: 0.63 0.07 0.01 0.00 0.00 0.24
5.6: 0.68 0.08 0.01 0.00 0.00 0.26
5.8: 0.58 0.07 0.01 0.00 0.00 0.22
6.0: 0.47 0.06 0.01 0.00 0.00 0.18
6.2: 0.30 0.04 0.01 0.00 0.00 0.11
6.4: 0.15 0.02 0.01 0.00 0.00 0.06
6.6: 0.02 0.00 0.00 0.00 0.00 0.01
7.0: 0.02 0.00 0.02 0.00 0.00 0.00
7.2: 0.25 0.03 0.38 0.00 0.00 0.01
7.4: 0.38 0.04 0.57 0.00 0.00 0.01
7.6: 0.06 0.01 0.09 0.00 0.00 0.00
8.0: 0.02 0.00 0.00 0.00 0.00 0.00
8.2: 0.16 0.01 0.01 0.00 0.00 0.01
8.4: 0.33 0.01 0.01 0.00 0.00 0.01
8.6: 0.46 0.02 0.01 0.00 0.00 0.02
8.8: 0.49 0.02 0.01 0.00 0.00 0.02
9.0: 0.58 0.03 0.02 0.00 0.00 0.01

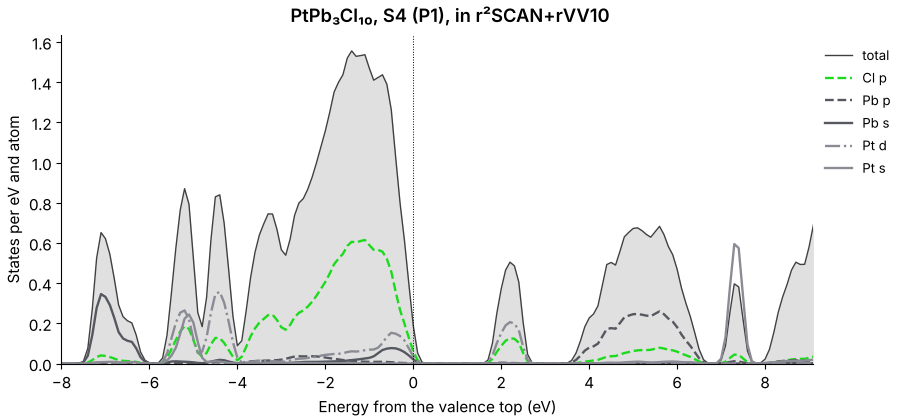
Density of states of S4, smeared by 0.1 eV. The gap on the k-mesh is 1.88 eV. The valence top has most weight on Cl p, and the conduction bottom on Pt d. No bands along a path were calculated for this cell of 42 atoms. The projection on Pt s passes the total in places, and is unreliable there.

S46, an ordered state, has 56 atoms in the cell that was calculated.
Relaxed:
P-1; a 11.281, b 12.258, c 12.536, α 97.1, β 106.4, γ 112.4
Pt 2i 0.249 0.373 0.127
Pt 2i 0.251 0.877 0.623
Pb 2i 0.164 0.732 0.969
Pb 2i 0.665 0.479 0.227
Pb 2i 0.339 0.034 0.293
Pb 2i 0.837 0.787 0.538
Pb 2i 0.212 0.609 0.358
Pb 2i 0.291 0.143 0.891
Cl 2i 0.361 0.406 0.998
Cl 2i 0.358 0.883 0.489
Cl 2i 0.579 0.929 0.268
Cl 2i 0.881 0.530 0.953
Cl 2i 0.864 0.658 0.743
Cl 2i 0.881 0.039 0.481
Cl 2i 0.081 0.684 0.513
Cl 2i 0.082 0.187 0.000
Cl 2i 0.082 0.519 0.754
Cl 2i 0.700 0.013 0.952
Cl 2i 0.282 0.486 0.540
Cl 2i 0.910 0.973 0.749
Cl 2i 0.583 0.275 0.998
Cl 2i 0.200 0.765 0.202
Cl 2i 0.414 0.232 0.492
Cl 2i 0.781 0.737 0.291
Cl 2i 0.146 0.872 0.756
Cl 2i 0.417 0.560 0.255
Cl 2i 0.618 0.721 0.792
Cl 2i 0.620 0.210 0.274
Pt has 6 Cl at 2.30–2.34 Å; Pb has 5 or 7 Cl at 2.67–3.30 Å (uncounted ones from 3.22).
By those neighbours, no two Pt share an anion; the Pb polyhedra share corners and edges with one another and form a three-dimensional network. All the bonds between cations and anions together form a three-dimensional network.
Volume 26.51 Å³/atom. Energy +8.9 meV/atom above DFT's lowest, where the learned potential had +8.5 above its own lowest of these.
On the final k-mesh, 3×2×2, the largest force is 0.036 eV/Å.
The gap is 1.76 eV, and the smallest direct one 1.83 eV.
The valence top lies at k = (0.333, 0.500, 0.500) in the calculated cell's axes, and is 64% Cl p, 27% Pb s and 6% Pt d. Its inverse masses along x, y and z are 0.35, 0.24 and 0.44 per electron mass.
The conduction bottom lies at k = (0.000, 0.500, 0.500) in the calculated cell's axes, and is 63% Pt d, 26% Cl p, 5% Cl s and 5% Pb p. Its inverse masses along x, y and z are 2.04, 1.72 and 1.36 per electron mass.
The relaxation and the bands in r²SCAN+rVV10 took 221.75 CPU core-hours.
In our DFT code, on that code's own k-mesh, r²SCAN without rVV10 gives a gap of 1.74 eV and the hybrid with 22.8% exact exchange 3.20 eV. That share is 1/ε∞, with ε∞ = 4.39 from r²SCAN's linear response for S1, since this one's own ε∞ wasn't calculated. Adding the shift gives 3.22 eV.

S5, an ordered state, has 28 atoms in the cell that was calculated.
Its relaxation, from the learned potential's structure, with the volume in Å³/atom, the pressure in GPa, the largest force in eV/Å and the energy in meV/atom above the last step's:
26.365 +1.26 0.258 +5.64
26.896 +0.79 0.254 +5.00
26.801 +0.12 0.054 +2.91
26.855 +0.03 0.035 +2.83
26.855 +0.01 0.117 +0.20
26.321 +0.47 0.107 +0.72
26.752 +0.10 0.031 0.00
Relaxed:
P-1; a 7.665, b 8.526, c 11.651, α 87.6, β 85.7, γ 80.8
Pt 1h 0.500 0.500 0.500
Pt 1c 0.000 0.500 0.000
Pb 2i 0.570 0.805 0.120
Pb 2i 0.211 0.756 0.750
Pb 2i 0.080 0.800 0.378
Cl 2i 0.747 0.922 0.313
Cl 2i 0.426 0.775 0.518
Cl 2i 0.068 0.228 0.046
Cl 2i 0.787 0.125 0.840
Cl 2i 0.085 0.128 0.388
Cl 2i 0.469 0.863 0.892
Cl 2i 0.702 0.475 0.009
Cl 2i 0.799 0.518 0.463
Cl 2i 0.965 0.545 0.197
Cl 2i 0.540 0.479 0.697
Pt has 6 Cl at 2.32–2.34 Å; Pb has 6 or 8 Cl at 2.71–3.41 Å (uncounted ones from 3.32).
By those neighbours, no two Pt share an anion; the Pb polyhedra share corners and edges with one another and form a three-dimensional network. All the bonds between cations and anions together form a three-dimensional network.

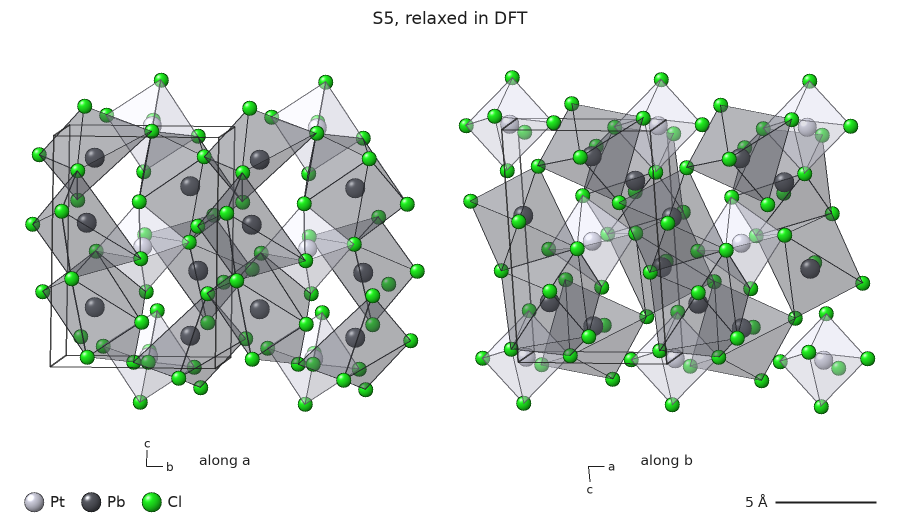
S5, relaxed in DFT, seen along a (left) and along b (right), with its conventional cell outlined. Polyhedra are drawn round Pt and Pb.

Volume 26.75 Å³/atom. Energy +1.6 meV/atom above DFT's lowest, where the learned potential had +2.2 above its own lowest of these.
On the final k-mesh, 3×3×2, the largest force is 0.030 eV/Å.
The gap is 1.63 eV, and direct.
The valence top lies at Y, and is 62% Cl p, 19% Pb s and 17% Pt d. Its inverse masses along x, y and z are 0.72, 0.02 and 0.26 per electron mass.
The conduction bottom lies at Y, and is 64% Pt d, 29% Cl p and 4% Cl s. Its inverse masses along x, y and z are 3.02, 0.44 and 1.09 per electron mass.
The relaxation and the bands in r²SCAN+rVV10 took 1729 s on 60 CPU cores (Intel(R) Xeon(R) Processor).
In our DFT code, on that code's own k-mesh, r²SCAN without rVV10 gives a gap of 1.64 eV and the hybrid with 21.2% exact exchange 3.07 eV. That share is 1/ε∞, with ε∞ = 4.71 from r²SCAN's linear response for S7, since this one's own ε∞ wasn't calculated. Adding the shift gives 3.07 eV.
The bands nearest the valence top, in eV from it:
Γ: -0.57 -0.47 -0.44 -0.33 -0.23 -0.20 -0.13 -0.10 1.72 1.97 2.06 2.32 4.19 4.35 4.52 4.64
X: -0.62 -0.42 -0.42 -0.27 -0.27 -0.23 -0.13 -0.12 1.88 1.94 2.03 2.26 4.27 4.42 4.62 4.71
Y: -0.55 -0.43 -0.40 -0.29 -0.27 -0.21 -0.12 0.01 1.64 1.98 2.14 2.34 4.16 4.42 4.50 4.55
Z: -0.69 -0.46 -0.40 -0.34 -0.32 -0.27 -0.15 -0.03 2.00 2.23 2.39 2.76 4.37 4.40 4.60 4.64
R: -0.62 -0.53 -0.43 -0.33 -0.28 -0.28 -0.22 0.00 2.09 2.21 2.51 2.81 4.16 4.42 4.56 4.61
T: -0.57 -0.49 -0.48 -0.48 -0.28 -0.18 -0.12 -0.12 2.07 2.26 2.42 2.77 4.15 4.34 4.56 4.63
U: -0.63 -0.59 -0.41 -0.33 -0.23 -0.18 -0.17 -0.10 2.03 2.19 2.44 2.79 4.11 4.48 4.59 4.68
V: -0.49 -0.43 -0.39 -0.27 -0.26 -0.16 -0.13 -0.03 1.84 1.91 2.12 2.29 4.25 4.32 4.43 4.71
0.5 of the way from Γ to X: -0.59 -0.47 -0.40 -0.29 -0.26 -0.19 -0.17 -0.09 1.78 1.97 2.05 2.29 4.23 4.38 4.54 4.75
0.5 of the way from Y to Γ: -0.57 -0.42 -0.40 -0.36 -0.28 -0.21 -0.13 -0.02 1.68 1.98 2.11 2.32 4.18 4.38 4.48 4.65
0.5 of the way from Γ to Z: -0.57 -0.48 -0.44 -0.38 -0.32 -0.24 -0.13 -0.05 1.98 2.07 2.31 2.42 4.29 4.42 4.46 4.68
0.5 of the way from R to Γ: -0.61 -0.49 -0.42 -0.34 -0.30 -0.19 -0.11 -0.06 1.96 2.09 2.37 2.44 4.23 4.34 4.55 4.63
0.5 of the way from Γ to T: -0.60 -0.46 -0.37 -0.34 -0.29 -0.19 -0.15 -0.07 1.97 2.10 2.33 2.42 4.30 4.34 4.46 4.65
0.5 of the way from U to Γ: -0.56 -0.49 -0.43 -0.39 -0.31 -0.20 -0.13 -0.07 1.98 2.04 2.33 2.44 4.27 4.37 4.51 4.66
0.5 of the way from Γ to V: -0.59 -0.45 -0.39 -0.29 -0.27 -0.20 -0.15 -0.02 1.75 1.99 2.07 2.31 4.17 4.40 4.56 4.64
The density of states per eV and atom, smeared by 0.1 eV, against the energy in eV from the valence top. An orbital's share counts only what lies in the atoms' spheres. Energies with no states are left out. Columns: total, Cl p, Pt s, Pt d, Pb s, Pb p.
-7.4: 0.01 0.00 0.00 0.00 0.00 0.00
-7.2: 0.25 0.02 0.00 0.00 0.13 0.00
-7.0: 0.53 0.03 0.00 0.01 0.28 0.00
-6.8: 0.50 0.03 0.00 0.00 0.27 0.00
-6.6: 0.28 0.02 0.00 0.00 0.15 0.00
-6.4: 0.28 0.02 0.01 0.00 0.15 0.00
-6.2: 0.23 0.01 0.01 0.00 0.12 0.00
-6.0: 0.05 0.00 0.00 0.00 0.03 0.00
-5.8: 0.01 0.00 0.00 0.00 0.00 0.00
-5.6: 0.19 0.04 0.03 0.06 0.01 0.00
-5.4: 0.61 0.13 0.11 0.21 0.01 0.00
-5.2: 0.84 0.18 0.22 0.25 0.01 0.00
-5.0: 0.47 0.11 0.17 0.12 0.00 0.00
-4.8: 0.17 0.03 0.01 0.06 0.00 0.00
-4.6: 0.68 0.11 0.01 0.28 0.01 0.01
-4.4: 0.91 0.14 0.01 0.39 0.02 0.01
-4.2: 0.38 0.06 0.01 0.17 0.01 0.00
-4.0: 0.01 0.00 0.00 0.00 0.00 0.00
-3.8: 0.09 0.03 0.00 0.00 0.00 0.00
-3.6: 0.61 0.20 0.00 0.01 0.00 0.01
-3.4: 0.77 0.25 0.01 0.01 0.00 0.01
-3.2: 0.55 0.18 0.00 0.01 0.00 0.01
-3.0: 0.44 0.14 0.00 0.01 0.00 0.02
-2.8: 0.52 0.16 0.00 0.01 0.00 0.02
-2.6: 0.75 0.23 0.00 0.02 0.01 0.03
-2.4: 0.89 0.29 0.00 0.03 0.01 0.04
-2.2: 0.87 0.29 0.00 0.04 0.01 0.03
-2.0: 1.07 0.36 0.00 0.05 0.01 0.03
-1.8: 1.19 0.42 0.00 0.05 0.01 0.03
-1.6: 1.29 0.48 0.00 0.05 0.01 0.02
-1.4: 1.67 0.65 0.00 0.06 0.01 0.02
-1.2: 1.85 0.74 0.00 0.06 0.02 0.02
-1.0: 1.78 0.71 0.00 0.08 0.02 0.01
-0.8: 1.48 0.56 0.00 0.14 0.03 0.01
-0.6: 1.11 0.40 0.00 0.15 0.04 0.01
-0.4: 1.00 0.35 0.00 0.12 0.08 0.01
-0.2: 0.95 0.34 0.00 0.07 0.11 0.01
0.0: 0.39 0.14 0.00 0.03 0.04 0.00
0.2: 0.02 0.01 0.00 0.00 0.00 0.00
1.6: 0.04 0.01 0.00 0.02 0.00 0.00
1.8: 0.11 0.02 0.00 0.05 0.00 0.00
2.0: 0.38 0.09 0.00 0.16 0.00 0.00
2.2: 0.40 0.10 0.00 0.16 0.00 0.00
2.4: 0.27 0.07 0.00 0.11 0.00 0.00
2.6: 0.21 0.06 0.00 0.08 0.00 0.00
2.8: 0.03 0.01 0.00 0.01 0.00 0.00
4.0: 0.05 0.00 0.00 0.00 0.00 0.02
4.2: 0.28 0.02 0.00 0.00 0.00 0.10
4.4: 0.52 0.03 0.00 0.00 0.00 0.19
4.6: 0.48 0.03 0.00 0.00 0.00 0.18
4.8: 0.56 0.05 0.01 0.00 0.00 0.20
5.0: 0.62 0.06 0.01 0.00 0.00 0.22
5.2: 0.65 0.06 0.01 0.00 0.00 0.24
5.4: 0.62 0.06 0.01 0.00 0.00 0.23
5.6: 0.62 0.07 0.01 0.00 0.00 0.23
5.8: 0.65 0.07 0.01 0.00 0.00 0.24
6.0: 0.58 0.07 0.01 0.00 0.00 0.21
6.2: 0.33 0.04 0.00 0.00 0.00 0.12
6.4: 0.35 0.05 0.01 0.00 0.00 0.13
6.6: 0.12 0.01 0.00 0.00 0.00 0.04
6.8: 0.01 0.00 0.01 0.00 0.00 0.00
7.0: 0.03 0.00 0.05 0.00 0.00 0.00
7.2: 0.15 0.02 0.24 0.00 0.00 0.00
7.4: 0.23 0.03 0.37 0.00 0.00 0.01
7.6: 0.12 0.02 0.20 0.00 0.00 0.00
7.8: 0.16 0.02 0.27 0.00 0.00 0.00
8.0: 0.01 0.00 0.01 0.00 0.00 0.00
8.2: 0.02 0.00 0.00 0.00 0.00 0.00
8.4: 0.25 0.01 0.01 0.00 0.00 0.01
8.6: 0.37 0.02 0.01 0.00 0.00 0.01
8.8: 0.44 0.02 0.01 0.00 0.00 0.01
9.0: 0.53 0.02 0.01 0.00 0.00 0.01
9.2: 0.61 0.03 0.01 0.00 0.00 0.01
9.4: 0.62 0.03 0.01 0.00 0.00 0.01
9.6: 0.69 0.03 0.01 0.00 0.00 0.01
9.8: 0.80 0.04 0.01 0.00 0.00 0.02
10.0: 0.81 0.04 0.01 0.00 0.00 0.01
10.2: 0.86 0.04 0.01 0.00 0.00 0.01

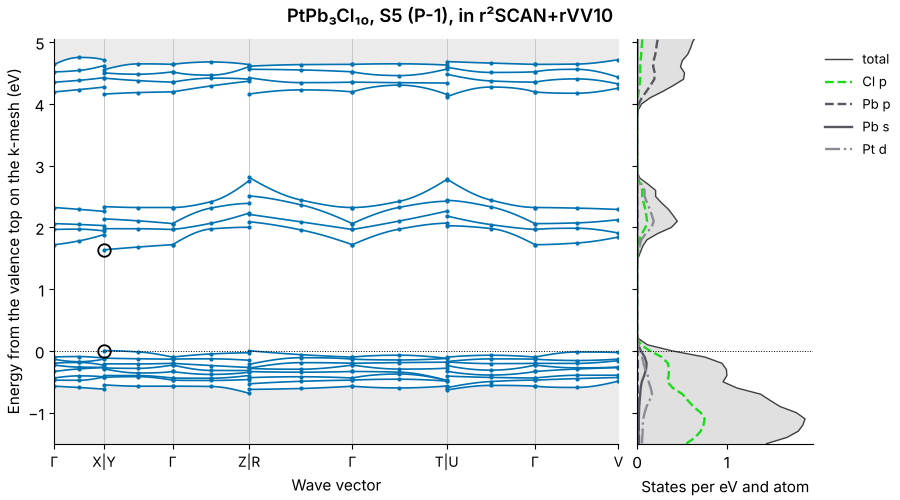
Bands and density of states of S5, in its cell of 28 atoms. The gap is 1.63 eV and direct. The valence top lies at Y with most weight on Cl p, and the conduction bottom at Y with most on Pt d. Dots are calculated levels and lines join them in order of energy; only 16 bands round the valence top were kept, and any others lie in the grey areas. Rings mark the band edges.

S58, an ordered state, has 42 atoms in the cell that was calculated.
Relaxed:
P1; a 7.497, b 12.601, c 13.055, α 68.5, β 88.7, γ 75.8
Pt 0.168 0.334 0.832
Pt 0.834 0.667 0.166
Pt 0.500 0.999 0.501
Pb 0.586 0.327 0.624
Pb 0.751 0.346 0.038
Pb 0.522 0.008 0.982
Pb 0.275 0.645 0.967
Pb 0.394 0.690 0.365
Pb 0.145 0.328 0.349
Pb 0.920 0.983 0.298
Pb 0.077 0.007 0.708
Pb 0.828 0.663 0.672
Cl 0.058 0.492 0.886
Cl 0.277 0.177 0.777
Cl 0.868 0.321 0.814
Cl 0.922 0.269 0.538
Cl 0.421 0.397 0.119
Cl 0.746 0.110 0.077
Cl 0.590 0.560 0.585
Cl 0.468 0.346 0.849
Cl 0.199 0.201 0.015
Cl 0.139 0.465 0.649
Cl 0.704 0.830 0.211
Cl 0.963 0.505 0.121
Cl 0.543 0.638 0.154
Cl 0.596 0.598 0.870
Cl 0.075 0.734 0.460
Cl 0.395 0.446 0.412
Cl 0.273 0.889 0.919
Cl 0.125 0.697 0.177
Cl 0.866 0.545 0.352
Cl 0.801 0.790 0.980
Cl 0.385 0.156 0.555
Cl 0.616 0.840 0.450
Cl 0.203 0.980 0.487
Cl 0.248 0.936 0.214
Cl 0.743 0.067 0.793
Cl 0.071 0.774 0.749
Cl 0.923 0.222 0.257
Cl 0.796 0.019 0.517
Cl 0.532 0.870 0.685
Cl 0.465 0.130 0.318
Pt has 6 Cl at 2.30–2.34 Å; Pb has 5 to 8 Cl at 2.69–3.28 Å (uncounted ones from 3.27).
By those neighbours, no two Pt share an anion; the Pb polyhedra share corners and edges with one another and form a three-dimensional network. All the bonds between cations and anions together form a three-dimensional network.
Volume 26.41 Å³/atom. Energy +9.4 meV/atom above DFT's lowest, where the learned potential had +9.4 above its own lowest of these.
On the final k-mesh, 3×2×2, the largest force is 0.034 eV/Å.
The gap is 1.79 eV, and the smallest direct one 1.84 eV.
The valence top lies at k = (0.333, 0.500, 0.000) in the calculated cell's axes, and is 65% Cl p, 26% Pb s and 7% Pt d. Its inverse masses along x, y and z are 0.23, 0.45 and 0.24 per electron mass.
The conduction bottom lies at k = (0.000, 0.500, 0.500) in the calculated cell's axes, and is 63% Pt d, 26% Cl p, 6% Cl s and 5% Pb p. Its inverse masses along x, y and z are 3.52, 1.16 and 0.73 per electron mass.
The relaxation and the bands in r²SCAN+rVV10 took 65.03 CPU core-hours.
In our DFT code, on that code's own k-mesh, r²SCAN without rVV10 gives a gap of 1.79 eV and the hybrid with 22.8% exact exchange 3.26 eV. That share is 1/ε∞, with ε∞ = 4.39 from r²SCAN's linear response for S1, since this one's own ε∞ wasn't calculated. Adding the shift gives 3.26 eV.

S6, an ordered state, has 28 atoms in the cell that was calculated.
Its relaxation, from the learned potential's structure, with the volume in Å³/atom, the pressure in GPa, the largest force in eV/Å and the energy in meV/atom above the last step's:
26.148 +1.22 0.239 +2.13
26.674 +0.57 0.235 +1.36
26.601 +0.10 0.017 0.00
Relaxed:
Cc; a 15.390, b 11.279, c 10.687, α 90.0, β 126.6, γ 90.0
Pt 4a 0.874 0.850 0.864
Pb 4a 0.702 0.542 0.668
Pb 4a 0.624 0.076 0.494
Pb 4a 0.917 0.723 0.553
Cl 4a 0.737 0.170 0.095
Cl 4a 0.000 0.910 0.825
Cl 4a 0.899 0.369 0.798
Cl 4a 0.505 0.637 0.630
Cl 4a 0.751 0.781 0.909
Cl 4a 0.924 0.655 0.867
Cl 4a 0.823 0.952 0.348
Cl 4a 0.112 0.810 0.579
Cl 4a 0.757 0.456 0.954
Cl 4a 0.557 0.964 0.197
Pt has 6 Cl at 2.31–2.35 Å; Pb has 6 or 7 Cl at 2.73–3.18 Å.
By those neighbours, no two Pt share an anion; the Pb polyhedra share corners, edges and faces with one another and form a three-dimensional network. All the bonds between cations and anions together form a three-dimensional network.

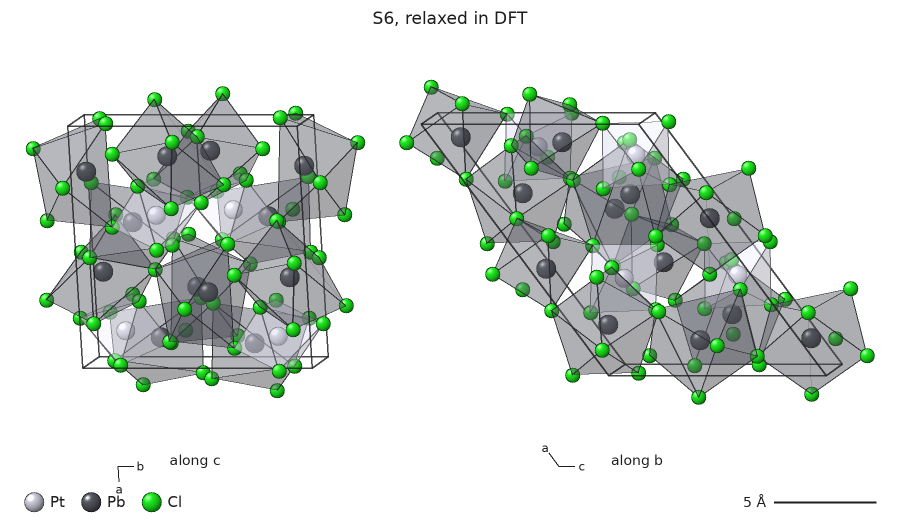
S6, relaxed in DFT, seen along c (left) and along b (right), with its conventional cell outlined. Polyhedra are drawn round Pt and Pb.

Volume 26.60 Å³/atom. Energy +2.6 meV/atom above DFT's lowest, where the learned potential had +3.4 above its own lowest of these.
On the final k-mesh, 3×3×3, the largest force is 0.019 eV/Å.
The gap is 2.02 eV, and the smallest direct one 2.11 eV.
The valence top lies at C, and is 52% Cl p, 28% Pb s and 19% Pt d. Its inverse masses along x, y and z are 0.30, 0.00 and 0.98 per electron mass.
The conduction bottom lies at A, and is 60% Pt d, 33% Cl p and 3% Cl s, 2-fold degenerate or nearly so. Its inverse masses along x, y and z, as a mean over those bands, are 0.27, 0.67 and 0.30 per electron mass.
The relaxation and the bands in r²SCAN+rVV10 took 17.33 CPU core-hours.
In our DFT code, on that code's own k-mesh, r²SCAN without rVV10 gives a gap of 2.02 eV and the hybrid with 22.8% exact exchange 3.54 eV. That share is 1/ε∞, with ε∞ = 4.39 from r²SCAN's linear response for S1, since this one's own ε∞ wasn't calculated. Adding the shift gives 3.54 eV.
The bands nearest the valence top, in eV from it:
Γ: -0.47 -0.39 -0.37 -0.34 -0.20 -0.19 -0.12 -0.03 2.08 2.12 2.18 2.41 4.00 4.37 4.54 4.64
C: -0.51 -0.46 -0.43 -0.37 -0.33 -0.26 -0.16 0.00 2.14 2.15 2.27 2.33 4.21 4.44 4.46 4.54
C_2: -0.51 -0.46 -0.43 -0.37 -0.33 -0.26 -0.16 0.00 2.14 2.15 2.27 2.33 4.21 4.44 4.46 4.54
Y_2: -0.51 -0.47 -0.43 -0.37 -0.34 -0.26 -0.15 0.00 2.14 2.15 2.28 2.32 4.22 4.42 4.46 4.51
M_2: -0.52 -0.52 -0.43 -0.43 -0.22 -0.22 -0.16 -0.16 2.18 2.18 2.27 2.27 4.22 4.22 4.52 4.52
D: -0.51 -0.51 -0.39 -0.39 -0.25 -0.25 -0.17 -0.17 2.15 2.15 2.32 2.32 4.45 4.45 4.61 4.61
D_2: -0.51 -0.51 -0.39 -0.39 -0.25 -0.25 -0.17 -0.17 2.15 2.15 2.32 2.32 4.45 4.45 4.61 4.61
A: -0.54 -0.54 -0.38 -0.38 -0.26 -0.26 -0.14 -0.14 2.02 2.02 2.34 2.34 4.27 4.27 4.72 4.72
L_2: -0.50 -0.48 -0.47 -0.43 -0.24 -0.20 -0.15 -0.11 2.09 2.17 2.25 2.42 4.34 4.58 4.61 4.70
V_2: -0.49 -0.44 -0.39 -0.32 -0.25 -0.24 -0.21 -0.03 2.14 2.19 2.24 2.36 4.25 4.30 4.65 4.77
0.2 of the way from Γ to C: -0.48 -0.41 -0.36 -0.32 -0.21 -0.20 -0.14 -0.03 2.10 2.12 2.19 2.40 4.05 4.41 4.54 4.63
0.4 of the way from Γ to C: -0.50 -0.45 -0.38 -0.28 -0.24 -0.23 -0.16 -0.02 2.12 2.17 2.23 2.39 4.17 4.42 4.58 4.69
0.6 of the way from Γ to C: -0.50 -0.44 -0.39 -0.29 -0.28 -0.23 -0.19 -0.01 2.13 2.21 2.26 2.37 4.22 4.42 4.67 4.74
0.8 of the way from Γ to C: -0.50 -0.44 -0.39 -0.35 -0.29 -0.26 -0.18 0.00 2.14 2.19 2.27 2.34 4.20 4.46 4.53 4.73
0.2 of the way from C_2 to Y_2: -0.51 -0.46 -0.43 -0.37 -0.34 -0.26 -0.16 0.00 2.14 2.15 2.28 2.33 4.21 4.44 4.46 4.53
0.4 of the way from C_2 to Y_2: -0.51 -0.47 -0.43 -0.37 -0.34 -0.26 -0.16 0.00 2.14 2.15 2.28 2.32 4.21 4.43 4.46 4.52
0.6 of the way from C_2 to Y_2: -0.51 -0.47 -0.43 -0.37 -0.34 -0.26 -0.16 0.00 2.14 2.15 2.28 2.32 4.22 4.43 4.46 4.52
0.8 of the way from C_2 to Y_2: -0.51 -0.47 -0.43 -0.37 -0.34 -0.26 -0.16 0.00 2.14 2.15 2.28 2.32 4.22 4.42 4.46 4.51
0.2 of the way from Y_2 to Γ: -0.49 -0.46 -0.43 -0.36 -0.35 -0.24 -0.17 -0.01 2.13 2.14 2.30 2.31 4.20 4.40 4.48 4.51
0.4 of the way from Y_2 to Γ: -0.48 -0.47 -0.41 -0.33 -0.31 -0.22 -0.20 -0.02 2.10 2.13 2.27 2.33 4.21 4.32 4.51 4.52
0.6 of the way from Y_2 to Γ: -0.51 -0.46 -0.39 -0.30 -0.27 -0.21 -0.19 -0.03 2.08 2.11 2.22 2.37 4.18 4.26 4.52 4.57
0.8 of the way from Y_2 to Γ: -0.47 -0.42 -0.38 -0.31 -0.22 -0.20 -0.14 -0.03 2.08 2.11 2.19 2.40 4.05 4.33 4.53 4.62
0.2 of the way from Γ to M_2: -0.47 -0.41 -0.38 -0.34 -0.21 -0.19 -0.12 -0.05 2.09 2.12 2.17 2.40 4.03 4.36 4.53 4.61
0.4 of the way from Γ to M_2: -0.47 -0.46 -0.42 -0.34 -0.23 -0.20 -0.14 -0.07 2.12 2.12 2.17 2.39 4.08 4.33 4.51 4.54
0.6 of the way from Γ to M_2: -0.51 -0.50 -0.45 -0.37 -0.23 -0.23 -0.16 -0.09 2.14 2.16 2.19 2.36 4.15 4.30 4.48 4.50
0.8 of the way from Γ to M_2: -0.54 -0.50 -0.43 -0.41 -0.23 -0.22 -0.18 -0.12 2.16 2.18 2.22 2.33 4.19 4.26 4.49 4.51
0.2 of the way from M_2 to D: -0.52 -0.52 -0.42 -0.42 -0.22 -0.22 -0.16 -0.16 2.18 2.18 2.27 2.27 4.24 4.24 4.53 4.53
0.4 of the way from M_2 to D: -0.52 -0.52 -0.41 -0.41 -0.23 -0.23 -0.17 -0.17 2.18 2.18 2.28 2.28 4.28 4.28 4.54 4.54
0.6 of the way from M_2 to D: -0.52 -0.52 -0.40 -0.40 -0.23 -0.23 -0.17 -0.17 2.17 2.17 2.29 2.29 4.35 4.35 4.56 4.56
0.8 of the way from M_2 to D: -0.51 -0.51 -0.40 -0.40 -0.24 -0.24 -0.18 -0.18 2.17 2.17 2.30 2.30 4.41 4.41 4.59 4.59
0.2 of the way from D_2 to A: -0.51 -0.51 -0.39 -0.39 -0.27 -0.27 -0.17 -0.17 2.12 2.12 2.33 2.33 4.47 4.47 4.63 4.63
0.4 of the way from D_2 to A: -0.52 -0.52 -0.39 -0.39 -0.27 -0.27 -0.15 -0.15 2.09 2.09 2.34 2.34 4.44 4.44 4.65 4.65
0.6 of the way from D_2 to A: -0.53 -0.53 -0.38 -0.38 -0.27 -0.27 -0.14 -0.14 2.06 2.06 2.34 2.34 4.36 4.36 4.68 4.68
0.8 of the way from D_2 to A: -0.53 -0.53 -0.38 -0.38 -0.27 -0.27 -0.14 -0.14 2.03 2.03 2.34 2.34 4.30 4.30 4.71 4.71
0.2 of the way from A to Γ: -0.56 -0.53 -0.38 -0.34 -0.26 -0.26 -0.15 -0.12 2.02 2.03 2.30 2.38 4.21 4.32 4.68 4.73
0.4 of the way from A to Γ: -0.54 -0.53 -0.35 -0.32 -0.24 -0.23 -0.16 -0.09 2.04 2.05 2.26 2.40 4.14 4.35 4.64 4.70
0.6 of the way from A to Γ: -0.49 -0.47 -0.35 -0.32 -0.22 -0.21 -0.15 -0.06 2.05 2.08 2.22 2.41 4.07 4.36 4.59 4.67
0.8 of the way from A to Γ: -0.47 -0.41 -0.37 -0.33 -0.21 -0.20 -0.13 -0.04 2.07 2.10 2.19 2.41 4.02 4.36 4.55 4.65
0.2 of the way from L_2 to Γ: -0.50 -0.49 -0.44 -0.39 -0.26 -0.20 -0.13 -0.11 2.09 2.17 2.25 2.41 4.33 4.47 4.63 4.69
0.4 of the way from L_2 to Γ: -0.49 -0.47 -0.42 -0.33 -0.27 -0.19 -0.13 -0.09 2.09 2.15 2.23 2.41 4.23 4.41 4.61 4.64
0.6 of the way from L_2 to Γ: -0.49 -0.43 -0.40 -0.33 -0.23 -0.18 -0.13 -0.07 2.09 2.13 2.20 2.41 4.11 4.40 4.58 4.62
0.8 of the way from L_2 to Γ: -0.47 -0.40 -0.37 -0.34 -0.21 -0.19 -0.13 -0.04 2.08 2.11 2.18 2.41 4.03 4.38 4.55 4.63
0.2 of the way from Γ to V_2: -0.47 -0.41 -0.37 -0.32 -0.21 -0.20 -0.13 -0.03 2.08 2.12 2.19 2.41 4.03 4.37 4.54 4.63
0.4 of the way from Γ to V_2: -0.49 -0.43 -0.37 -0.30 -0.23 -0.21 -0.15 -0.03 2.10 2.12 2.21 2.40 4.10 4.38 4.53 4.62
0.6 of the way from Γ to V_2: -0.50 -0.46 -0.37 -0.29 -0.26 -0.23 -0.18 -0.03 2.12 2.15 2.23 2.38 4.18 4.36 4.54 4.67
0.8 of the way from Γ to V_2: -0.48 -0.45 -0.39 -0.30 -0.26 -0.24 -0.20 -0.03 2.13 2.18 2.25 2.37 4.23 4.32 4.60 4.73
The density of states per eV and atom, smeared by 0.1 eV, against the energy in eV from the valence top. An orbital's share counts only what lies in the atoms' spheres. Energies with no states are left out. Columns: total, Cl p, Pt s, Pt d, Pb s, Pb p.
-7.4: 0.03 0.00 0.00 0.00 0.01 0.00
-7.2: 0.25 0.02 0.00 0.00 0.13 0.00
-7.0: 0.55 0.04 0.01 0.01 0.29 0.00
-6.8: 0.53 0.03 0.01 0.01 0.28 0.00
-6.6: 0.33 0.02 0.01 0.00 0.17 0.00
-6.4: 0.21 0.01 0.00 0.00 0.11 0.00
-6.2: 0.18 0.01 0.01 0.00 0.10 0.00
-6.0: 0.05 0.00 0.01 0.00 0.03 0.00
-5.4: 0.31 0.06 0.03 0.12 0.00 0.00
-5.2: 1.09 0.23 0.19 0.37 0.02 0.00
-5.0: 0.67 0.15 0.30 0.13 0.02 0.00
-4.8: 0.07 0.02 0.03 0.01 0.00 0.00
-4.6: 0.43 0.07 0.00 0.17 0.01 0.00
-4.4: 1.18 0.18 0.01 0.49 0.02 0.01
-4.2: 0.50 0.07 0.00 0.22 0.01 0.00
-4.0: 0.01 0.00 0.00 0.01 0.00 0.00
-3.8: 0.01 0.00 0.00 0.00 0.00 0.00
-3.6: 0.29 0.09 0.00 0.00 0.00 0.01
-3.4: 0.98 0.32 0.00 0.02 0.00 0.02
-3.2: 0.79 0.26 0.00 0.02 0.00 0.01
-3.0: 0.32 0.10 0.00 0.01 0.00 0.01
-2.8: 0.57 0.17 0.00 0.02 0.01 0.03
-2.6: 0.58 0.18 0.00 0.02 0.01 0.03
-2.4: 0.97 0.31 0.00 0.03 0.01 0.04
-2.2: 1.03 0.34 0.00 0.04 0.01 0.04
-2.0: 1.05 0.36 0.00 0.04 0.01 0.03
-1.8: 1.13 0.41 0.00 0.04 0.01 0.03
-1.6: 1.23 0.46 0.00 0.04 0.01 0.02
-1.4: 1.45 0.56 0.00 0.05 0.01 0.02
-1.2: 1.64 0.64 0.00 0.07 0.02 0.01
-1.0: 1.71 0.68 0.00 0.09 0.02 0.01
-0.8: 1.47 0.58 0.00 0.08 0.03 0.01
-0.6: 1.47 0.57 0.00 0.11 0.05 0.01
-0.4: 1.24 0.45 0.00 0.13 0.08 0.01
-0.2: 1.04 0.35 0.00 0.15 0.11 0.01
0.0: 0.31 0.10 0.00 0.05 0.04 0.00
0.2: 0.01 0.00 0.00 0.00 0.00 0.00
1.8: 0.01 0.00 0.00 0.00 0.00 0.00
2.0: 0.28 0.07 0.00 0.11 0.00 0.00
2.2: 0.73 0.18 0.00 0.30 0.00 0.01
2.4: 0.39 0.10 0.00 0.16 0.00 0.00
2.6: 0.02 0.01 0.00 0.01 0.00 0.00
4.0: 0.04 0.00 0.00 0.00 0.00 0.01
4.2: 0.28 0.01 0.00 0.00 0.00 0.11
4.4: 0.46 0.03 0.01 0.00 0.00 0.17
4.6: 0.52 0.04 0.01 0.00 0.00 0.19
4.8: 0.49 0.04 0.01 0.00 0.00 0.18
5.0: 0.65 0.06 0.01 0.00 0.00 0.24
5.2: 0.68 0.06 0.01 0.00 0.00 0.25
5.4: 0.66 0.07 0.01 0.00 0.00 0.25
5.6: 0.55 0.06 0.01 0.00 0.00 0.21
5.8: 0.46 0.05 0.01 0.00 0.00 0.18
6.0: 0.45 0.05 0.01 0.00 0.00 0.17
6.2: 0.38 0.05 0.01 0.00 0.00 0.14
6.4: 0.35 0.05 0.01 0.00 0.00 0.13
6.6: 0.28 0.04 0.01 0.00 0.00 0.10
6.8: 0.14 0.02 0.02 0.00 0.00 0.05
7.0: 0.04 0.00 0.03 0.00 0.00 0.01
7.2: 0.15 0.02 0.20 0.00 0.00 0.01
7.4: 0.29 0.03 0.43 0.00 0.00 0.01
7.6: 0.23 0.03 0.36 0.00 0.00 0.01
7.8: 0.01 0.00 0.01 0.00 0.00 0.00
8.2: 0.02 0.00 0.00 0.00 0.00 0.00
8.4: 0.16 0.01 0.01 0.00 0.00 0.01
8.6: 0.23 0.01 0.01 0.00 0.00 0.01
8.8: 0.41 0.02 0.02 0.00 0.00 0.01
9.0: 0.54 0.03 0.01 0.00 0.00 0.02
9.2: 0.65 0.03 0.01 0.00 0.00 0.02
9.4: 0.71 0.03 0.01 0.00 0.00 0.01
9.6: 0.88 0.04 0.02 0.00 0.00 0.02
9.8: 0.85 0.04 0.02 0.00 0.00 0.02
10.0: 0.90 0.05 0.02 0.00 0.00 0.02
10.2: 0.91 0.05 0.02 0.00 0.00 0.02
10.4: 0.88 0.05 0.01 0.00 0.00 0.02
10.6: 0.82 0.05 0.01 0.00 0.00 0.01
10.8: 0.94 0.05 0.02 0.00 0.00 0.02
11.0: 0.76 0.04 0.01 0.00 0.00 0.01
11.2: 0.77 0.04 0.01 0.00 0.00 0.01
11.4: 0.80 0.04 0.01 0.00 0.00 0.01
11.6: 0.77 0.04 0.01 0.01 0.00 0.01
11.8: 0.68 0.04 0.01 0.01 0.00 0.01

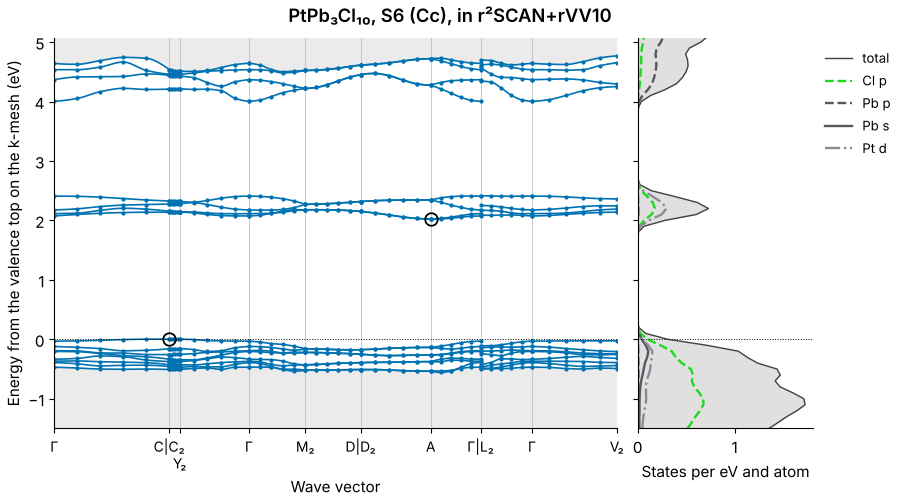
Bands and density of states of S6, in its cell of 28 atoms. The gap is 2.02 eV and indirect. The valence top lies at C with most weight on Cl p, and the conduction bottom at A with most on Pt d. Dots are calculated levels and lines join them in order of energy; only 16 bands round the valence top were kept, and any others lie in the grey areas. Rings mark the band edges.

S69, an ordered state, has 56 atoms in the cell that was calculated.
Relaxed:
P-1; a 11.349, b 12.348, c 12.679, α 95.7, β 108.4, γ 114.3
Pt 2i 0.507 0.754 0.248
Pt 1a 0.000 0.000 0.000
Pt 1g 0.000 0.500 0.500
Pb 2i 0.427 0.104 0.099
Pb 2i 0.086 0.657 0.156
Pb 2i 0.924 0.847 0.340
Pb 2i 0.580 0.408 0.413
Pb 1f 0.500 0.000 0.500
Pb 1e 0.500 0.500 0.000
Pb 2i 0.976 0.248 0.250
Cl 2i 0.628 0.782 0.126
Cl 2i 0.611 0.275 0.630
Cl 2i 0.826 0.307 0.379
Cl 2i 0.125 0.892 0.047
Cl 2i 0.009 0.982 0.820
Cl 2i 0.132 0.411 0.593
Cl 2i 0.330 0.053 0.626
Cl 2i 0.339 0.560 0.124
Cl 2i 0.314 0.904 0.869
Cl 2i 0.961 0.397 0.084
Cl 2i 0.545 0.860 0.669
Cl 2i 0.168 0.357 0.868
Cl 2i 0.673 0.605 0.626
Cl 2i 0.019 0.113 0.423
Cl 2i 0.820 0.141 0.634
Cl 2i 0.448 0.633 0.827
Cl 2i 0.640 0.669 0.350
Cl 2i 0.889 0.473 0.627
Cl 2i 0.791 0.815 0.923
Cl 2i 0.374 0.839 0.145
Pt has 6 Cl at 2.31–2.33 Å; Pb has 5 to 8 Cl at 2.70–3.33 Å (uncounted ones from 3.24).
By those neighbours, no two Pt share an anion; the Pb polyhedra share corners and edges with one another and form a three-dimensional network. All the bonds between cations and anions together form a three-dimensional network.
Volume 26.45 Å³/atom. Energy +9.4 meV/atom above DFT's lowest, where the learned potential had +10.3 above its own lowest of these.
On the final k-mesh, 3×2×2, the largest force is 0.026 eV/Å.
The gap is 1.74 eV, and the smallest direct one 1.80 eV.
The valence top lies at k = (0.333, 0.500, 0.500) in the calculated cell's axes, and is 65% Cl p, 25% Pb s and 8% Pt d. Its inverse masses along x, y and z are 0.27, 0.36 and 0.35 per electron mass.
The conduction bottom lies at k = (0.000, 0.500, 0.500) in the calculated cell's axes, and is 62% Pt d, 26% Cl p, 5% Pb p and 5% Cl s. Its inverse masses along x, y and z are 2.23, 1.78 and 1.44 per electron mass.
The relaxation and the bands in r²SCAN+rVV10 took 142.1 CPU core-hours.
In our DFT code, on that code's own k-mesh, r²SCAN without rVV10 gives a gap of 1.73 eV and the hybrid with 22.8% exact exchange 3.19 eV. That share is 1/ε∞, with ε∞ = 4.39 from r²SCAN's linear response for S1, since this one's own ε∞ wasn't calculated. Adding the shift gives 3.20 eV.

S7, an ordered state, has 28 atoms in the cell that was calculated.
Its relaxation, from the learned potential's structure, with the volume in Å³/atom, the pressure in GPa, the largest force in eV/Å and the energy in meV/atom above the last step's:
24.965 +1.35 0.252 +3.09
25.468 +0.82 0.249 +2.73
25.297 +0.14 0.042 +0.21
25.233 +0.10 0.019 0.00
Relaxed:
P-1; a 9.039, b 9.107, c 9.681, α 105.0, β 106.7, γ 100.9
Pt 2i 0.286 0.418 0.666
Pb 2i 0.987 0.916 0.196
Pb 2i 0.682 0.237 0.484
Pb 2i 0.673 0.214 0.973
Cl 2i 0.541 0.744 0.335
Cl 2i 0.289 0.440 0.433
Cl 2i 0.332 0.002 0.855
Cl 2i 0.131 0.653 0.204
Cl 2i 0.011 0.197 0.091
Cl 2i 0.338 0.030 0.287
Cl 2i 0.936 0.809 0.469
Cl 2i 0.875 0.414 0.324
Cl 2i 0.715 0.599 0.099
Cl 2i 0.499 0.648 0.789
Pt has 6 Cl at 2.31–2.36 Å; Pb has 6 to 9 Cl at 2.71–3.32 Å (uncounted ones from 3.33).
By those neighbours, no two Pt share an anion; the Pb polyhedra share corners, edges and faces with one another and form a three-dimensional network. All the bonds between cations and anions together form a three-dimensional network.

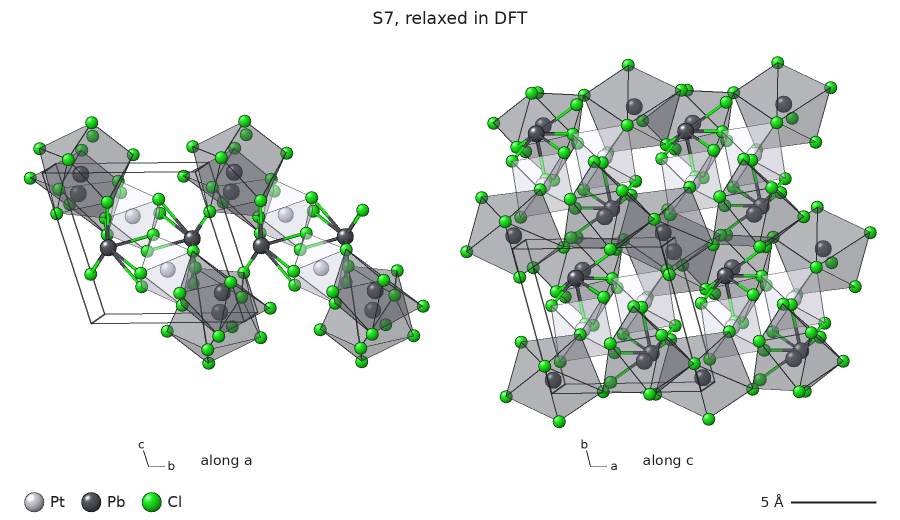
S7, relaxed in DFT, seen along a (left) and along c (right), with its conventional cell outlined. Polyhedra are drawn round Pt and Pb where four to nine neighbours enclose it.

Volume 25.23 Å³/atom. Energy 0.0 meV/atom above DFT's lowest, where the learned potential had +3.7 above its own lowest of these.
On the final k-mesh, 3×3×3, the largest force is 0.021 eV/Å.
The gap is 2.04 eV, and the smallest direct one 2.06 eV.
The valence top lies at Γ, and is 57% Cl p, 21% Pt d and 20% Pb s. Its inverse masses along x, y and z are 0.15, 0.14 and 0.77 per electron mass.
The conduction bottom lies at U_2, and is 61% Pt d, 34% Cl p and 3% Cl s. Its inverse masses along x, y and z are 0.16, 0.51 and 0.23 per electron mass.
The relaxation and the bands in r²SCAN+rVV10 took 1752 s on 60 CPU cores (AMD EPYC).
In our DFT code, on that code's own k-mesh, r²SCAN without rVV10 gives a gap of 2.04 eV and the hybrid with 21.2% exact exchange 3.50 eV. That share is 1/ε∞, with ε∞ = 4.71 from r²SCAN's linear response for this state. Adding the shift gives 3.50 eV.
The bands nearest the valence top, in eV from it:
Γ: -0.47 -0.47 -0.38 -0.35 -0.18 -0.16 -0.09 0.00 2.12 2.25 2.31 2.32 4.38 4.39 4.63 4.67
X: -0.46 -0.39 -0.35 -0.23 -0.15 -0.14 -0.07 -0.05 2.08 2.22 2.29 2.41 4.24 4.41 4.57 4.66
Y: -0.49 -0.42 -0.27 -0.20 -0.15 -0.12 -0.06 -0.04 2.10 2.26 2.32 2.41 4.13 4.30 4.53 4.59
Z: -0.43 -0.40 -0.39 -0.24 -0.24 -0.21 -0.10 -0.09 2.14 2.28 2.29 2.38 4.42 4.43 4.57 4.67
R_2: -0.39 -0.36 -0.32 -0.29 -0.18 -0.16 -0.04 -0.02 2.05 2.21 2.33 2.38 4.27 4.45 4.61 4.64
T_2: -0.51 -0.45 -0.33 -0.32 -0.16 -0.13 -0.07 -0.02 2.18 2.29 2.30 2.34 4.38 4.40 4.51 4.66
U_2: -0.42 -0.36 -0.32 -0.29 -0.22 -0.18 -0.09 -0.06 2.04 2.21 2.34 2.38 4.33 4.39 4.60 4.63
V_2: -0.43 -0.41 -0.30 -0.24 -0.22 -0.16 -0.13 -0.03 2.13 2.25 2.31 2.32 4.13 4.17 4.57 4.65
0.5 of the way from Γ to X: -0.47 -0.42 -0.37 -0.25 -0.20 -0.13 -0.08 -0.03 2.09 2.24 2.30 2.37 4.34 4.39 4.59 4.65
0.5 of the way from Y to Γ: -0.48 -0.38 -0.35 -0.22 -0.19 -0.16 -0.10 -0.01 2.10 2.26 2.31 2.36 4.26 4.38 4.57 4.60
0.5 of the way from Γ to Z: -0.46 -0.41 -0.37 -0.27 -0.22 -0.18 -0.15 -0.03 2.13 2.27 2.30 2.36 4.39 4.43 4.60 4.69
0.5 of the way from R_2 to Γ: -0.43 -0.38 -0.32 -0.24 -0.17 -0.12 -0.05 -0.01 2.06 2.24 2.33 2.36 4.31 4.45 4.56 4.64
0.5 of the way from Γ to T_2: -0.46 -0.38 -0.36 -0.27 -0.19 -0.15 -0.12 -0.04 2.15 2.28 2.29 2.32 4.39 4.43 4.54 4.66
0.5 of the way from U_2 to Γ: -0.44 -0.41 -0.33 -0.31 -0.24 -0.15 -0.09 -0.03 2.08 2.23 2.32 2.35 4.35 4.42 4.57 4.68
0.5 of the way from Γ to V_2: -0.41 -0.40 -0.33 -0.28 -0.24 -0.17 -0.14 -0.01 2.14 2.25 2.30 2.32 4.25 4.33 4.52 4.70
The density of states per eV and atom, smeared by 0.1 eV, against the energy in eV from the valence top. An orbital's share counts only what lies in the atoms' spheres. Energies with no states are left out. Columns: total, Cl p, Pt s, Pt d, Pb s, Pb p.
-7.2: 0.11 0.01 0.00 0.00 0.06 0.00
-7.0: 0.53 0.03 0.01 0.01 0.28 0.00
-6.8: 0.50 0.03 0.01 0.01 0.27 0.00
-6.6: 0.48 0.03 0.01 0.00 0.26 0.00
-6.4: 0.21 0.01 0.00 0.00 0.11 0.00
-6.2: 0.24 0.01 0.01 0.00 0.13 0.00
-6.0: 0.07 0.00 0.00 0.00 0.04 0.00
-5.6: 0.01 0.00 0.00 0.00 0.00 0.00
-5.4: 0.55 0.11 0.09 0.19 0.01 0.00
-5.2: 1.22 0.26 0.30 0.37 0.02 0.00
-5.0: 0.35 0.08 0.14 0.08 0.01 0.00
-4.8: 0.06 0.01 0.00 0.02 0.00 0.00
-4.6: 0.58 0.09 0.01 0.22 0.01 0.00
-4.4: 1.07 0.16 0.03 0.44 0.04 0.01
-4.2: 0.43 0.06 0.00 0.20 0.01 0.00
-4.0: 0.02 0.00 0.00 0.01 0.00 0.00
-3.8: 0.04 0.01 0.00 0.00 0.00 0.00
-3.6: 0.59 0.19 0.00 0.01 0.00 0.01
-3.4: 0.73 0.24 0.00 0.01 0.01 0.01
-3.2: 0.65 0.22 0.00 0.01 0.01 0.01
-3.0: 0.25 0.08 0.00 0.00 0.00 0.01
-2.8: 0.52 0.16 0.00 0.01 0.00 0.02
-2.6: 0.84 0.26 0.00 0.03 0.01 0.04
-2.4: 0.85 0.27 0.00 0.03 0.01 0.03
-2.2: 0.93 0.30 0.00 0.04 0.01 0.03
-2.0: 0.95 0.32 0.00 0.04 0.01 0.03
-1.8: 1.13 0.40 0.00 0.05 0.01 0.03
-1.6: 1.27 0.46 0.00 0.06 0.01 0.02
-1.4: 1.34 0.50 0.00 0.07 0.02 0.02
-1.2: 1.48 0.57 0.00 0.07 0.02 0.02
-1.0: 1.70 0.67 0.00 0.08 0.02 0.01
-0.8: 1.67 0.66 0.00 0.10 0.03 0.01
-0.6: 1.33 0.51 0.00 0.11 0.04 0.01
-0.4: 1.22 0.46 0.00 0.10 0.06 0.01
-0.2: 1.19 0.44 0.00 0.11 0.09 0.01
0.0: 0.59 0.21 0.00 0.07 0.05 0.00
0.2: 0.03 0.01 0.00 0.00 0.00 0.00
2.0: 0.18 0.04 0.00 0.07 0.00 0.00
2.2: 0.66 0.16 0.00 0.27 0.00 0.01
2.4: 0.55 0.14 0.00 0.22 0.00 0.00
2.6: 0.03 0.01 0.00 0.01 0.00 0.00
4.0: 0.02 0.00 0.00 0.00 0.00 0.01
4.2: 0.25 0.02 0.00 0.00 0.00 0.09
4.4: 0.51 0.04 0.01 0.00 0.00 0.18
4.6: 0.62 0.05 0.01 0.00 0.00 0.23
4.8: 0.53 0.04 0.01 0.00 0.00 0.19
5.0: 0.49 0.04 0.01 0.00 0.00 0.18
5.2: 0.60 0.05 0.01 0.00 0.00 0.22
5.4: 0.74 0.07 0.01 0.00 0.00 0.28
5.6: 0.67 0.07 0.01 0.00 0.00 0.26
5.8: 0.74 0.08 0.01 0.00 0.00 0.29
6.0: 0.49 0.06 0.01 0.00 0.00 0.19
6.2: 0.41 0.05 0.01 0.00 0.00 0.16
6.4: 0.29 0.04 0.00 0.00 0.00 0.11
6.6: 0.05 0.01 0.00 0.00 0.00 0.02
7.2: 0.12 0.01 0.18 0.00 0.00 0.00
7.4: 0.41 0.05 0.64 0.00 0.00 0.01
7.6: 0.17 0.02 0.26 0.00 0.00 0.01
7.8: 0.01 0.00 0.01 0.00 0.00 0.00
8.6: 0.05 0.00 0.00 0.00 0.00 0.00
8.8: 0.29 0.01 0.01 0.00 0.00 0.00
9.0: 0.33 0.01 0.01 0.00 0.00 0.01
9.2: 0.59 0.02 0.02 0.00 0.00 0.01
9.4: 0.61 0.02 0.01 0.00 0.00 0.01

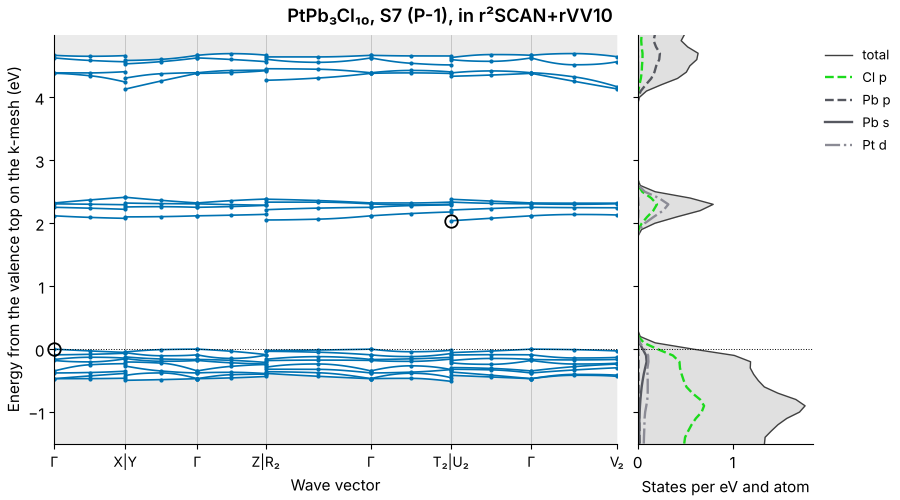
Bands and density of states of S7, in its cell of 28 atoms. The gap is 2.04 eV and indirect. The valence top lies at Γ with most weight on Cl p, and the conduction bottom at U₂ with most on Pt d. Dots are calculated levels and lines join them in order of energy; only 16 bands round the valence top were kept, and any others lie in the grey areas. Rings mark the band edges.

S8, an ordered state, has 56 atoms in the cell that was calculated.
Relaxed:
P-1; a 6.629, b 15.128, c 15.490, α 80.3, β 84.9, γ 81.1
Pt 1d 0.500 0.000 0.000
Pt 2i 0.500 0.252 0.249
Pt 1h 0.500 0.500 0.500
Pb 2i 0.017 0.370 0.632
Pb 2i 0.002 0.377 0.119
Pb 2i 0.349 0.603 0.115
Pb 2i 0.005 0.873 0.132
Pb 2i 0.999 0.874 0.617
Pb 2i 0.347 0.091 0.627
Cl 2i 0.624 0.755 0.886
Cl 2i 0.376 0.649 0.443
Cl 2i 0.946 0.283 0.974
Cl 2i 0.439 0.600 0.803
Cl 2i 0.545 0.145 0.930
Cl 2i 0.763 0.550 0.561
Cl 2i 0.169 0.306 0.300
Cl 2i 0.027 0.537 0.208
Cl 2i 0.750 0.276 0.762
Cl 2i 0.258 0.481 0.999
Cl 2i 0.625 0.260 0.383
Cl 2i 0.176 0.054 0.059
Cl 2i 0.899 0.785 0.478
Cl 2i 0.435 0.105 0.303
Cl 2i 0.708 0.491 0.372
Cl 2i 0.652 0.020 0.123
Cl 2i 0.171 0.804 0.802
Cl 2i 0.991 0.040 0.710
Cl 2i 0.728 0.777 0.261
Cl 2i 0.259 0.977 0.498
Pt has 6 Cl at 2.32–2.34 Å; Pb has 5 or 8 Cl at 2.70–3.33 Å (uncounted ones from 3.25).
By those neighbours, no two Pt share an anion; the Pb polyhedra share corners and edges with one another and form a three-dimensional network. All the bonds between cations and anions together form a three-dimensional network.
Volume 26.96 Å³/atom. Energy +4.3 meV/atom above DFT's lowest, where the learned potential had +3.9 above its own lowest of these.
On the final k-mesh, 4×2×2, the largest force is 0.028 eV/Å.
The gap is 1.84 eV, and the smallest direct one 1.86 eV.
The valence top lies at k = (0.000, 0.000, 0.000) in the calculated cell's axes, and is 48% Cl p, 36% Pt d and 14% Pb s. Its inverse masses along x, y and z are 0.38, 0.17 and 0.34 per electron mass.
The conduction bottom lies at k = (0.500, 0.000, 0.000) in the calculated cell's axes, and is 60% Pt d, 33% Cl p and 3% Cl s. Its inverse masses along x, y and z are 0.27, 0.40 and 0.34 per electron mass.
The relaxation and the bands in r²SCAN+rVV10 took 3083 s on 60 CPU cores (Intel(R) Xeon(R) Processor).
In our DFT code, on that code's own k-mesh, r²SCAN without rVV10 gives a gap of 1.86 eV and the hybrid with 21.2% exact exchange 3.40 eV. That share is 1/ε∞, with ε∞ = 4.71 from r²SCAN's linear response for S7, since this one's own ε∞ wasn't calculated. Adding the shift gives 3.37 eV.

S95, an ordered state, has 56 atoms in the cell that was calculated.
Relaxed:
P21/c; a 14.167, b 9.508, c 11.262, α 90.0, β 98.7, γ 90.0
Pt 2c 0.000 0.500 0.000
Pt 2b 0.500 0.000 0.000
Pb 4e 0.245 0.481 0.259
Pb 4e 0.903 0.471 0.321
Pb 4e 0.409 0.530 0.827
Cl 4e 0.750 0.279 0.248
Cl 4e 0.250 0.157 0.251
Cl 4e 0.052 0.338 0.149
Cl 4e 0.110 0.977 0.932
Cl 4e 0.609 0.474 0.933
Cl 4e 0.991 0.830 0.644
Cl 4e 0.657 0.066 0.991
Cl 4e 0.158 0.562 0.996
Cl 4e 0.491 0.328 0.643
Cl 4e 0.557 0.841 0.149
Pt has 6 Cl at 2.31–2.32 Å; Pb has 6 to 8 Cl at 2.76–3.32 Å (uncounted ones from 3.34).
By those neighbours, no two Pt share an anion; the Pb polyhedra share corners and edges with one another and form a three-dimensional network. All the bonds between cations and anions together form a three-dimensional network.
Volume 26.78 Å³/atom. Energy +12.6 meV/atom above DFT's lowest, where the learned potential had +11.8 above its own lowest of these.
On the final k-mesh, 3×2×2, the largest force is 0.060 eV/Å.
The gap is 1.81 eV, and direct.
The valence top lies at k = (0.000, 0.000, 0.000) in the calculated cell's axes, and is 67% Cl p and 31% Pb s. Its inverse masses along x, y and z are 0.14, -0.22 and 0.09 per electron mass.
The conduction bottom lies at k = (0.000, 0.000, 0.000) in the calculated cell's axes, and is 65% Pt d, 25% Cl p, 6% Cl s and 5% Pb p. Its inverse masses along x, y and z are 0.63, 3.13 and 2.92 per electron mass.
The relaxation and the bands in r²SCAN+rVV10 took 61.78 CPU core-hours.
In our DFT code, on that code's own k-mesh, r²SCAN without rVV10 gives a gap of 1.80 eV and the hybrid with 22.8% exact exchange 3.24 eV. That share is 1/ε∞, with ε∞ = 4.39 from r²SCAN's linear response for S1, since this one's own ε∞ wasn't calculated. Adding the shift gives 3.25 eV.
